# The electronic structure of Ta3Al5Te12N2, state by state

The nominal charges in Ta3Al5Te12N2 are Ta +5, Al +3, Te -2 and N -3. A search with a learned interatomic potential found its low states, of which a few were chosen to stand for the rest. The states were relaxed in DFT (VASP 6.6.1, r²SCAN+rVV10, PAW, a cutoff of 600 eV, no spin-orbit coupling and no U), keeping their symmetry. They were picked by the potential's energies, as the lowest states of the close polymorphs and of some unlike ones, so some low states are left out. The relaxations used a coarser k-mesh than the final energies and bands. A structure is given by its space group, its conventional cell in Å and degrees, and one atom of each site, with its Wyckoff position and fractional coordinates. Wave vectors and meshes refer to the primitive cell that was calculated, which isn't always the one printed. An atom's neighbours are those within 1.2 times the distance of its nearest, with each distance scaled by the two atoms' covalent radii, and any within the sum of those radii.

S1, an ordered state, has 44 atoms in the cell that was calculated.
Its relaxation, from the learned potential's structure, with the volume in Å³/atom, the pressure in GPa, the largest force in eV/Å and the energy in meV/atom above the last step's:
28.936 +1.03 0.484 +10.39
29.517 +0.61 0.480 +9.23
29.637 +0.17 0.178 +6.44
29.713 -0.03 0.117 +5.82
29.783 -0.09 0.114 +5.54
29.838 -0.07 0.205 +5.24
29.830 -0.02 0.054 +5.11
29.838 +0.01 0.051 +5.10
29.855 -0.01 0.034 +5.10
29.855 -0.04 0.198 +0.30
29.261 +0.33 0.208 +1.00
29.866 -0.03 0.137 +0.09
29.763 +0.06 0.105 +0.05
29.841 -0.01 0.033 0.00
Relaxed:
P1; a 7.886, b 10.677, c 15.805, α 97.1, β 93.9, γ 94.2
Ta 0.766 0.443 0.780
Ta 0.090 0.537 0.896
Ta 0.045 0.409 0.649
Ta 0.269 0.353 0.790
Ta 0.494 0.541 0.896
Ta 0.465 0.417 0.647
Al 0.783 0.792 0.726
Al 0.702 0.244 0.391
Al 0.372 0.777 0.167
Al 0.900 0.089 0.185
Al 0.410 0.921 0.330
Al 0.294 0.793 0.723
Al 0.196 0.227 0.379
Al 0.849 0.825 0.118
Al 0.430 0.082 0.172
Al 0.871 0.894 0.323
Te 0.086 0.670 0.087
Te 0.982 0.377 0.448
Te 0.164 0.122 0.839
Te 0.046 0.935 0.691
Te 0.806 0.698 0.871
Te 0.739 0.254 0.632
Te 0.675 0.014 0.434
Te 0.835 0.018 0.017
Te 0.770 0.576 0.624
Te 0.287 0.375 0.972
Te 0.416 0.672 0.320
Te 0.685 0.259 0.226
Te 0.588 0.658 0.080
Te 0.461 0.375 0.448
Te 0.696 0.209 0.828
Te 0.550 0.934 0.690
Te 0.305 0.747 0.881
Te 0.243 0.210 0.625
Te 0.158 0.990 0.421
Te 0.488 0.053 0.009
Te 0.260 0.604 0.599
Te 0.784 0.411 0.960
Te 0.769 0.659 0.342
Te 0.186 0.238 0.211
N 0.050 0.458 0.776
N 0.401 0.938 0.219
N 0.489 0.476 0.772
N 0.876 0.933 0.217
Ta has 5 to 7 Te/N at 1.98–3.05 Å (uncounted ones from 3.13); Al has 4 Te/N at 1.78–2.81 Å; Te–Te contacts of 2.79–2.94 Å.
By those neighbours, the Ta polyhedra share corners, edges and faces with one another and form chains; the Al polyhedra share corners and edges with one another and form chains. All the bonds between cations and anions together form chains.

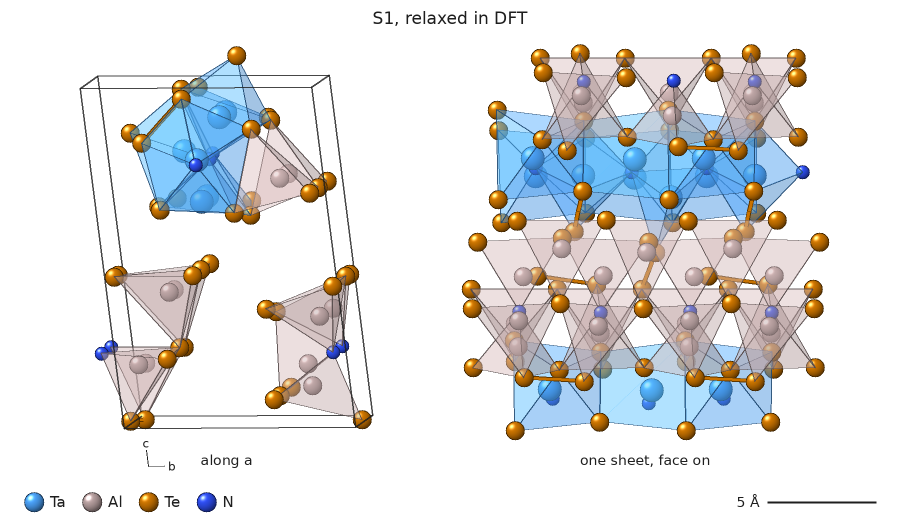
S1, relaxed in DFT, seen along a (left) and as one sheet of chains joined only by Te–Te bonds, face on (right), with its conventional cell outlined. Polyhedra are drawn round Ta and Al.

S10, an ordered state, has 44 atoms in the cell that was calculated.
Relaxed:
P1; a 7.881, b 11.025, c 15.786, α 81.9, β 87.4, γ 75.5
Ta 0.256 0.477 0.228
Ta 0.039 0.508 0.086
Ta 0.964 0.431 0.344
Ta 0.790 0.380 0.198
Ta 0.470 0.511 0.086
Ta 0.560 0.429 0.344
Al 0.147 0.786 0.264
Al 0.308 0.237 0.590
Al 0.656 0.831 0.870
Al 0.118 0.078 0.814
Al 0.640 0.895 0.665
Al 0.636 0.782 0.246
Al 0.811 0.224 0.607
Al 0.205 0.775 0.821
Al 0.581 0.092 0.802
Al 0.170 0.917 0.656
Te 0.966 0.676 0.901
Te 0.004 0.374 0.539
Te 0.840 0.146 0.145
Te 0.834 0.923 0.286
Te 0.176 0.715 0.109
Te 0.325 0.258 0.346
Te 0.388 0.007 0.549
Te 0.189 0.050 0.979
Te 0.205 0.589 0.383
Te 0.805 0.380 0.020
Te 0.651 0.657 0.655
Te 0.287 0.255 0.755
Te 0.484 0.656 0.906
Te 0.526 0.373 0.539
Te 0.329 0.271 0.133
Te 0.339 0.941 0.255
Te 0.695 0.682 0.103
Te 0.839 0.221 0.357
Te 0.881 0.988 0.566
Te 0.551 0.021 0.971
Te 0.689 0.623 0.390
Te 0.302 0.406 0.969
Te 0.294 0.668 0.668
Te 0.802 0.237 0.776
N 0.994 0.464 0.218
N 0.630 0.937 0.771
N 0.527 0.463 0.217
N 0.159 0.935 0.768
Ta has 5 to 7 Te/N at 1.99–3.21 Å; Al has 4 Te/N at 1.78–2.82 Å; Te–Te contacts of 2.78–3.09 Å.
By those neighbours, the Ta polyhedra share corners, edges and faces with one another and form chains; the Al polyhedra share corners and edges with one another and form chains. All the bonds between cations and anions together form sheets.
Volume 29.88 Å³/atom. Energy +6.3 meV/atom above DFT's lowest, where the learned potential had +5.3 above its own lowest of these.
On the final k-mesh, 3×2×2, the largest force is 0.019 eV/Å.
The gap is 0.21 eV, and the smallest direct one 0.23 eV.
The valence top lies at k = (0.000, 0.500, 0.000) in the calculated cell's axes, and is 70% Ta d, 21% Te p and 3% Te d. Its inverse masses along x, y and z are 2.34, 0.13 and 0.05 per electron mass.
The conduction bottom lies at k = (0.000, 0.000, 0.000) in the calculated cell's axes, and is 72% Ta d, 16% Te p and 4% Te d. Its inverse masses along x, y and z are 1.95, 0.14 and 0.20 per electron mass.
The relaxation and the bands in r²SCAN+rVV10 took 6173 s on 16 CPU cores (AMD EPYC).
In our DFT code, on that code's own k-mesh, r²SCAN without rVV10 gives a gap of 0.21 eV and the hybrid with 7.0% exact exchange 0.44 eV. That share is 1/ε∞, with ε∞ = 14.26 from r²SCAN's linear response for S1, since this one's own ε∞ wasn't calculated. Adding the shift gives 0.43 eV.

S11, an ordered state, has 44 atoms in the cell that was calculated.
Its relaxation, from the learned potential's structure, with the volume in Å³/atom, the pressure in GPa, the largest force in eV/Å and the energy in meV/atom above the last step's:
29.955 +1.03 0.622 +11.43
30.512 +0.72 0.606 +10.61
30.628 +0.31 0.162 +7.33
30.729 -0.04 0.069 +6.86
30.743 -0.03 0.038 +6.81
30.743 -0.08 0.171 +0.41
30.131 +0.26 0.171 +0.90
30.661 +0.01 0.160 +0.19
30.660 0.00 0.032 0.00
Relaxed:
P1; a 7.866, b 11.160, c 16.408, α 78.5, β 85.4, γ 73.0
Ta 0.257 0.456 0.227
Ta 0.945 0.538 0.109
Ta 0.959 0.407 0.352
Ta 0.797 0.351 0.215
Ta 0.537 0.542 0.109
Ta 0.558 0.405 0.353
Al 0.116 0.790 0.274
Al 0.299 0.214 0.598
Al 0.649 0.829 0.883
Al 0.078 0.098 0.812
Al 0.676 0.878 0.683
Al 0.589 0.797 0.275
Al 0.799 0.211 0.613
Al 0.172 0.834 0.892
Al 0.552 0.090 0.802
Al 0.184 0.885 0.695
Te 0.962 0.684 0.933
Te 0.996 0.352 0.537
Te 0.800 0.128 0.167
Te 0.796 0.923 0.312
Te 0.164 0.708 0.131
Te 0.332 0.240 0.346
Te 0.402 0.977 0.579
Te 0.145 0.034 0.978
Te 0.188 0.569 0.376
Te 0.816 0.380 0.037
Te 0.770 0.636 0.673
Te 0.255 0.263 0.751
Te 0.474 0.661 0.927
Te 0.506 0.356 0.540
Te 0.312 0.385 0.075
Te 0.283 0.953 0.278
Te 0.657 0.744 0.127
Te 0.847 0.197 0.376
Te 0.912 0.975 0.590
Te 0.501 0.034 0.967
Te 0.670 0.600 0.396
Te 0.105 0.625 0.601
Te 0.314 0.637 0.724
Te 0.755 0.247 0.772
N 0.980 0.455 0.228
N 0.628 0.930 0.782
N 0.531 0.460 0.229
N 0.142 0.939 0.793
Ta has 5 or 6 Te/N at 2.00–3.03 Å; Al has 4 Te/N at 1.78–2.82 Å; Te–Te contacts of 2.75–2.95 Å.
By those neighbours, the Ta polyhedra share corners, edges and faces with one another and form chains; the Al polyhedra share corners and edges with one another and form chains. All the bonds between cations and anions together form isolated groups and sheets.

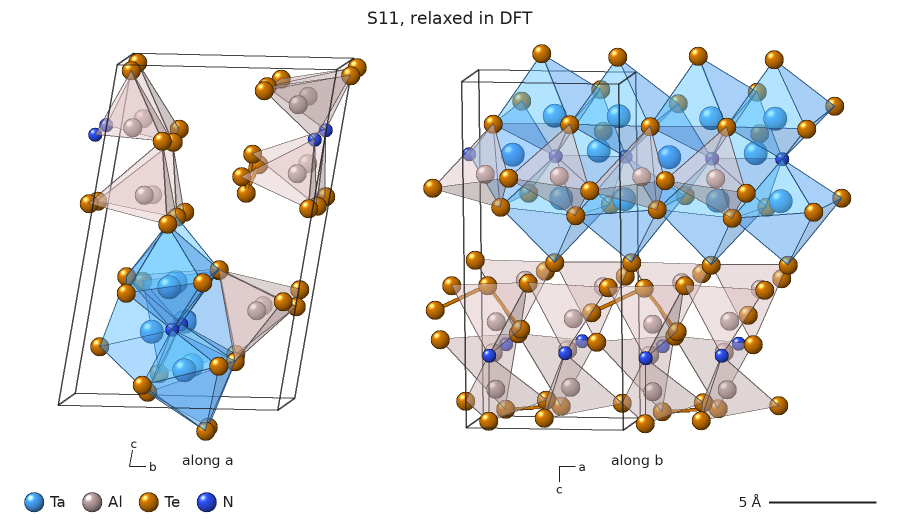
S11, relaxed in DFT, seen along a (left) and along b (right), with its conventional cell outlined. Polyhedra are drawn round Ta and Al.

Volume 30.66 Å³/atom. Energy +5.6 meV/atom above DFT's lowest, where the learned potential had +5.6 above its own lowest of these.
On the final k-mesh, 3×2×2, the largest force is 0.035 eV/Å.
The gap is 0.24 eV, and the smallest direct one 0.27 eV.
The valence top lies at k = (0.000, 0.500, 0.500) in the calculated cell's axes, and is 54% Ta d and 38% Te p. Its inverse masses along x, y and z are 6.14, 0.12 and 0.36 per electron mass.
The conduction bottom lies at k = (0.000, 0.000, 0.000) in the calculated cell's axes, and is 68% Ta d, 21% Te p and 3% N p. Its inverse masses along x, y and z are -1.90, 0.69 and 0.39 per electron mass.
The relaxation and the bands in r²SCAN+rVV10 took 17768 s on 16 CPU cores (AMD EPYC).
In our DFT code, on that code's own k-mesh, r²SCAN without rVV10 gives a gap of 0.25 eV and the hybrid with 7.0% exact exchange 0.50 eV. That share is 1/ε∞, with ε∞ = 14.26 from r²SCAN's linear response for S1, since this one's own ε∞ wasn't calculated. Adding the shift gives 0.49 eV.
The density of states per eV and atom, smeared by 0.1 eV, against the energy in eV from the valence top. An orbital's share counts only what lies in the atoms' spheres. Energies with no states are left out. Columns: total, N p, Al s, Te p, Ta d.
-7.2: 0.04 0.01 0.00 0.00 0.01
-7.0: 0.10 0.03 0.00 0.00 0.02
-6.8: 0.22 0.07 0.00 0.01 0.04
-6.6: 0.12 0.04 0.00 0.01 0.02
-6.4: 0.33 0.07 0.03 0.04 0.03
-6.2: 0.41 0.07 0.04 0.05 0.02
-6.0: 0.54 0.07 0.06 0.08 0.02
-5.8: 0.38 0.06 0.04 0.05 0.02
-5.6: 0.45 0.07 0.04 0.06 0.03
-5.4: 0.41 0.06 0.04 0.06 0.02
-5.2: 0.11 0.02 0.00 0.01 0.01
-5.0: 0.36 0.04 0.01 0.08 0.03
-4.8: 0.43 0.04 0.01 0.10 0.04
-4.6: 0.37 0.02 0.01 0.10 0.03
-4.4: 0.69 0.04 0.01 0.19 0.04
-4.2: 0.74 0.04 0.01 0.21 0.04
-4.0: 0.76 0.04 0.01 0.22 0.04
-3.8: 0.66 0.03 0.01 0.20 0.04
-3.6: 0.66 0.03 0.00 0.20 0.04
-3.4: 0.54 0.02 0.00 0.17 0.03
-3.2: 0.68 0.02 0.01 0.22 0.04
-3.0: 0.75 0.03 0.01 0.24 0.05
-2.8: 0.80 0.03 0.00 0.26 0.06
-2.6: 0.80 0.03 0.00 0.26 0.06
-2.4: 0.87 0.04 0.00 0.28 0.06
-2.2: 0.87 0.03 0.00 0.30 0.06
-2.0: 0.91 0.03 0.00 0.32 0.06
-1.8: 0.85 0.03 0.00 0.31 0.06
-1.6: 0.76 0.03 0.00 0.28 0.04
-1.4: 0.78 0.04 0.00 0.29 0.05
-1.2: 0.61 0.02 0.00 0.23 0.05
-1.0: 0.52 0.01 0.00 0.19 0.07
-0.8: 0.49 0.01 0.00 0.17 0.07
-0.6: 0.51 0.01 0.00 0.15 0.12
-0.4: 0.20 0.00 0.00 0.05 0.06
-0.2: 0.14 0.00 0.00 0.05 0.01
0.0: 0.23 0.00 0.00 0.08 0.03
0.2: 0.14 0.00 0.00 0.02 0.05
0.4: 0.20 0.00 0.00 0.03 0.08
0.6: 0.26 0.00 0.00 0.05 0.08
0.8: 0.20 0.00 0.00 0.03 0.09
1.0: 0.21 0.00 0.00 0.03 0.10
1.2: 0.34 0.00 0.00 0.06 0.14
1.4: 0.21 0.00 0.00 0.04 0.07
1.6: 0.30 0.01 0.00 0.05 0.10
1.8: 0.34 0.01 0.00 0.04 0.13
2.0: 0.48 0.01 0.00 0.06 0.18
2.2: 0.43 0.01 0.01 0.06 0.14
2.4: 0.58 0.01 0.02 0.07 0.15
2.6: 0.78 0.01 0.03 0.11 0.19
2.8: 0.69 0.01 0.03 0.09 0.16
3.0: 0.69 0.01 0.03 0.08 0.15
3.2: 0.77 0.01 0.04 0.09 0.14
3.4: 0.70 0.01 0.03 0.09 0.13
3.6: 0.74 0.01 0.03 0.09 0.14
3.8: 0.72 0.01 0.02 0.09 0.14
4.0: 0.66 0.01 0.02 0.07 0.11
4.2: 0.61 0.01 0.01 0.06 0.09

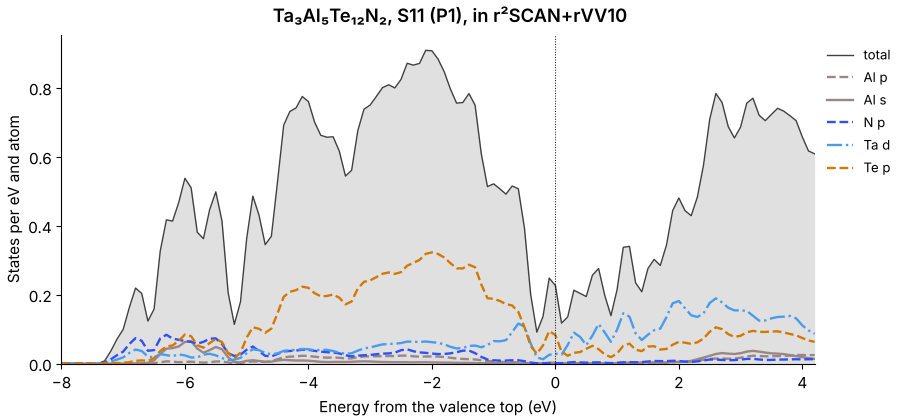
Density of states of S11, smeared by 0.1 eV. The gap on the k-mesh is 0.24 eV. The valence top has most weight on Ta d, and the conduction bottom on Ta d. No bands along a path were calculated for this cell of 44 atoms.

S125, an ordered state, has 44 atoms in the cell that was calculated.
Relaxed:
P1; a 6.904, b 7.183, c 25.098, α 81.9, β 88.4, γ 74.0
Ta 0.751 0.963 0.120
Ta 0.551 0.399 0.867
Ta 0.184 0.339 0.147
Ta 0.751 0.463 0.119
Ta 0.558 0.899 0.865
Ta 0.184 0.839 0.146
Al 0.135 0.660 0.610
Al 0.069 0.029 0.382
Al 0.939 0.741 0.477
Al 0.216 0.404 0.516
Al 0.269 0.805 0.724
Al 0.155 0.099 0.606
Al 0.110 0.465 0.386
Al 0.936 0.248 0.473
Al 0.208 0.905 0.509
Al 0.992 0.801 0.856
Te 0.465 0.776 0.629
Te 0.410 0.140 0.378
Te 0.775 0.045 0.932
Te 0.491 0.806 0.065
Te 0.646 0.666 0.782
Te 0.443 0.997 0.201
Te 0.306 0.193 0.922
Te 0.011 0.674 0.065
Te 0.192 0.522 0.797
Te 0.921 0.130 0.201
Te 0.206 0.333 0.667
Te 0.810 0.361 0.349
Te 0.607 0.370 0.530
Te 0.547 0.766 0.459
Te 0.827 0.528 0.920
Te 0.491 0.305 0.065
Te 0.641 0.172 0.784
Te 0.444 0.497 0.200
Te 0.312 0.689 0.925
Te 0.012 0.174 0.065
Te 0.182 0.047 0.800
Te 0.921 0.628 0.201
Te 0.906 0.929 0.664
Te 0.182 0.750 0.324
N 0.038 0.485 0.457
N 0.117 0.673 0.537
N 0.007 0.980 0.454
N 0.142 0.158 0.532
Ta has 7 Te at 2.76–2.96 Å; Al has 4 or 5 Te/N at 1.83–2.88 Å; Te–Te contacts of 3.06–3.12 Å.
By those neighbours, the Ta polyhedra share edges and faces with one another and form chains and sheets; the Al polyhedra share corners and edges with one another and form sheets. All the bonds between cations and anions together form sheets.
Volume 26.93 Å³/atom. Energy +36.4 meV/atom above DFT's lowest, where the learned potential had +19.6 above its own lowest of these.
On the final k-mesh, 5×5×2, the largest force is 0.066 eV/Å.
It is a metal, with 0.244 states per eV and atom at the Fermi level, whose weight in the atoms' spheres is 57% Te p and 35% Ta d.
The relaxation and the bands in r²SCAN+rVV10 took 29724 s on 16 CPU cores (AMD EPYC), not counting earlier runs of it.

S13, an ordered state, has 44 atoms in the cell that was calculated.
Its relaxation, from the learned potential's structure, with the volume in Å³/atom, the pressure in GPa, the largest force in eV/Å and the energy in meV/atom above the last step's:
29.406 +1.01 0.385 +3.26
29.971 +0.59 0.401 +2.06
30.244 -0.06 0.116 +0.50
30.212 -0.08 0.123 +0.36
30.251 -0.03 0.045 +0.08
30.257 0.00 0.048 +0.04
30.256 -0.01 0.030 0.00
Relaxed:
P1; a 7.901, b 11.345, c 15.035, α 85.2, β 82.4, γ 89.8
Ta 0.225 0.558 0.778
Ta 0.898 0.458 0.899
Ta 0.960 0.597 0.644
Ta 0.721 0.639 0.799
Ta 0.495 0.459 0.899
Ta 0.558 0.598 0.644
Al 0.248 0.240 0.692
Al 0.322 0.780 0.385
Al 0.612 0.222 0.171
Al 0.133 0.931 0.172
Al 0.574 0.084 0.340
Al 0.749 0.226 0.688
Al 0.828 0.798 0.373
Al 0.152 0.180 0.117
Al 0.602 0.935 0.168
Al 0.112 0.104 0.330
Te 0.895 0.316 0.086
Te 0.050 0.654 0.438
Te 0.688 0.873 0.822
Te 0.014 0.099 0.664
Te 0.208 0.317 0.857
Te 0.259 0.754 0.643
Te 0.307 0.990 0.442
Te 0.217 0.006 0.998
Te 0.270 0.455 0.605
Te 0.674 0.603 0.990
Te 0.532 0.316 0.340
Te 0.361 0.769 0.209
Te 0.393 0.339 0.085
Te 0.572 0.657 0.439
Te 0.196 0.776 0.836
Te 0.501 0.107 0.652
Te 0.706 0.273 0.858
Te 0.763 0.794 0.636
Te 0.825 0.015 0.430
Te 0.571 0.991 0.995
Te 0.776 0.423 0.581
Te 0.174 0.576 0.971
Te 0.176 0.324 0.359
Te 0.862 0.790 0.194
N 0.950 0.543 0.776
N 0.599 0.071 0.220
N 0.501 0.549 0.777
N 0.129 0.074 0.215
Ta has 5 to 7 Te/N at 2.01–3.02 Å (uncounted ones from 3.10); Al has 4 Te/N at 1.78–2.83 Å; Te–Te contacts of 2.79–3.06 Å.
By those neighbours, the Ta polyhedra share corners, edges and faces with one another and form chains; the Al polyhedra share corners and edges with one another and form chains. All the bonds between cations and anions together form chains.

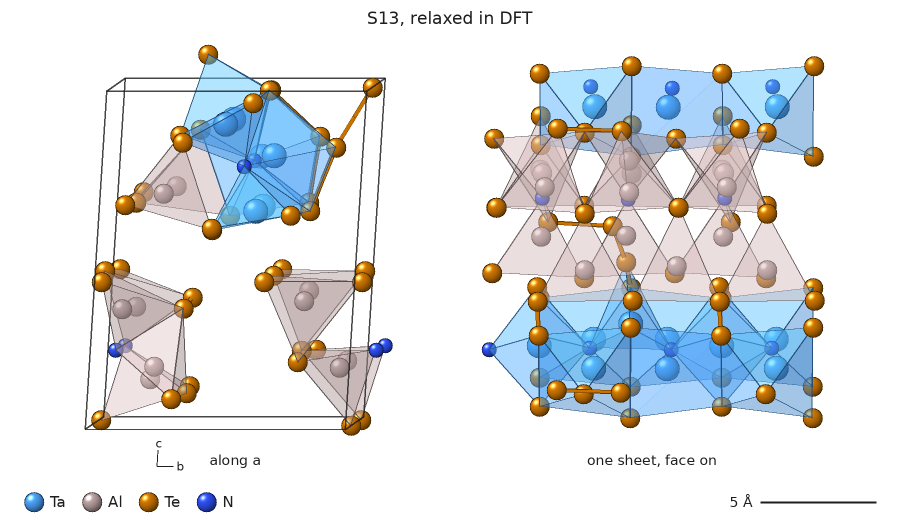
S13, relaxed in DFT, seen along a (left) and as one sheet of chains joined only by Te–Te bonds, face on (right), with its conventional cell outlined. Polyhedra are drawn round Ta and Al.

Volume 30.26 Å³/atom. Energy +3.1 meV/atom above DFT's lowest, where the learned potential had +5.8 above its own lowest of these.
On the final k-mesh, 4×3×3, the largest force is 0.061 eV/Å.
The gap is 0.22 eV, and direct.
The valence top lies at k = (0.000, 0.000, 0.000) in the calculated cell's axes, and is 56% Ta d and 36% Te p. Its inverse masses along x, y and z are 4.79, 0.08 and 0.09 per electron mass.
The conduction bottom lies at k = (0.000, 0.000, 0.000) in the calculated cell's axes, and is 69% Ta d, 20% Te p and 6% N p. Its inverse masses along x, y and z are 4.38, 0.23 and 0.04 per electron mass.
The relaxation and the bands in r²SCAN+rVV10 took 11505 s on 16 CPU cores (Intel(R) Xeon(R) Processor).
In our DFT code, on that code's own k-mesh, r²SCAN without rVV10 gives a gap of 0.21 eV and the hybrid with 7.0% exact exchange 0.47 eV. That share is 1/ε∞, with ε∞ = 14.26 from r²SCAN's linear response for S1, since this one's own ε∞ wasn't calculated. Adding the shift gives 0.48 eV.
The density of states per eV and atom, smeared by 0.1 eV, against the energy in eV from the valence top. An orbital's share counts only what lies in the atoms' spheres. Energies with no states are left out. Columns: total, N p, Al s, Te p, Ta d.
-7.0: 0.04 0.01 0.00 0.00 0.01
-6.8: 0.14 0.05 0.00 0.00 0.02
-6.6: 0.34 0.09 0.02 0.02 0.04
-6.4: 0.28 0.06 0.03 0.03 0.02
-6.2: 0.40 0.08 0.04 0.04 0.03
-6.0: 0.39 0.06 0.04 0.05 0.02
-5.8: 0.45 0.05 0.05 0.07 0.02
-5.6: 0.54 0.07 0.05 0.08 0.03
-5.4: 0.37 0.05 0.03 0.06 0.03
-5.2: 0.30 0.03 0.01 0.06 0.02
-5.0: 0.35 0.03 0.01 0.09 0.03
-4.8: 0.42 0.04 0.01 0.10 0.03
-4.6: 0.56 0.05 0.01 0.15 0.04
-4.4: 0.52 0.04 0.01 0.14 0.03
-4.2: 0.61 0.04 0.01 0.17 0.03
-4.0: 0.68 0.04 0.01 0.19 0.03
-3.8: 0.71 0.03 0.01 0.21 0.04
-3.6: 0.67 0.03 0.01 0.21 0.03
-3.4: 0.68 0.03 0.01 0.22 0.03
-3.2: 0.67 0.03 0.00 0.22 0.03
-3.0: 0.71 0.03 0.01 0.23 0.04
-2.8: 0.72 0.03 0.00 0.23 0.05
-2.6: 0.84 0.04 0.00 0.27 0.06
-2.4: 0.87 0.03 0.00 0.29 0.06
-2.2: 0.87 0.03 0.00 0.30 0.07
-2.0: 0.87 0.03 0.00 0.30 0.06
-1.8: 0.81 0.03 0.00 0.29 0.06
-1.6: 0.74 0.03 0.00 0.26 0.05
-1.4: 0.67 0.03 0.00 0.25 0.05
-1.2: 0.61 0.02 0.00 0.23 0.04
-1.0: 0.47 0.01 0.00 0.17 0.05
-0.8: 0.60 0.01 0.00 0.20 0.09
-0.6: 0.59 0.01 0.00 0.19 0.11
-0.4: 0.40 0.01 0.00 0.12 0.10
-0.2: 0.18 0.00 0.00 0.05 0.05
0.0: 0.06 0.00 0.00 0.01 0.02
0.2: 0.06 0.00 0.00 0.01 0.02
0.4: 0.12 0.00 0.00 0.03 0.03
0.6: 0.14 0.00 0.00 0.03 0.04
0.8: 0.36 0.01 0.00 0.07 0.12
1.0: 0.26 0.00 0.00 0.05 0.08
1.2: 0.20 0.00 0.00 0.05 0.04
1.4: 0.28 0.00 0.00 0.05 0.10
1.6: 0.26 0.00 0.00 0.05 0.09
1.8: 0.41 0.01 0.00 0.05 0.15
2.0: 0.53 0.01 0.01 0.07 0.20
2.2: 0.52 0.01 0.01 0.07 0.17
2.4: 0.55 0.01 0.02 0.07 0.13
2.6: 0.61 0.01 0.03 0.07 0.16
2.8: 0.70 0.01 0.03 0.08 0.19
3.0: 0.72 0.01 0.03 0.08 0.18
3.2: 0.69 0.01 0.03 0.08 0.15
3.4: 0.70 0.01 0.03 0.08 0.13
3.6: 0.73 0.01 0.03 0.09 0.14
3.8: 0.74 0.02 0.02 0.09 0.15
4.0: 0.72 0.01 0.02 0.08 0.13

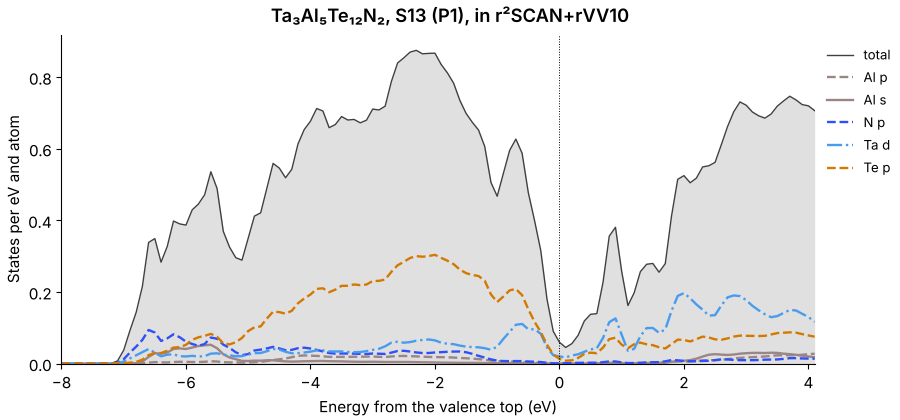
Density of states of S13, smeared by 0.1 eV. The gap on the k-mesh is 0.22 eV. The valence top has most weight on Ta d, and the conduction bottom on Ta d. No bands along a path were calculated for this cell of 44 atoms.

S16, an ordered state, has 44 atoms in the cell that was calculated.
Its relaxation, from the learned potential's structure, with the volume in Å³/atom, the pressure in GPa, the largest force in eV/Å and the energy in meV/atom above the last step's:
29.416 +1.07 0.574 +13.98
30.007 +0.66 0.568 +12.24
30.304 +0.15 0.206 +9.34
30.472 -0.08 0.065 +8.97
30.454 -0.01 0.036 +8.89
30.454 -0.08 0.176 +0.73
29.932 +0.23 0.166 +0.94
30.332 -0.03 0.099 +0.14
30.259 +0.05 0.062 +0.06
30.296 +0.01 0.026 0.00
Relaxed:
P1; a 7.868, b 11.178, c 15.306, α 95.3, β 95.9, γ 90.3
Ta 0.758 0.450 0.776
Ta 0.081 0.542 0.895
Ta 0.029 0.392 0.647
Ta 0.264 0.359 0.799
Ta 0.487 0.541 0.897
Ta 0.437 0.393 0.648
Al 0.743 0.759 0.690
Al 0.683 0.212 0.391
Al 0.345 0.760 0.168
Al 0.865 0.068 0.177
Al 0.430 0.896 0.346
Al 0.244 0.771 0.688
Al 0.175 0.191 0.381
Al 0.816 0.823 0.111
Al 0.401 0.045 0.181
Al 0.890 0.882 0.324
Te 0.069 0.694 0.062
Te 0.954 0.338 0.447
Te 0.283 0.127 0.827
Te 0.982 0.898 0.662
Te 0.773 0.693 0.854
Te 0.737 0.236 0.672
Te 0.698 0.998 0.441
Te 0.768 0.007 0.003
Te 0.727 0.541 0.603
Te 0.298 0.399 0.987
Te 0.510 0.683 0.407
Te 0.633 0.224 0.220
Te 0.583 0.654 0.082
Te 0.432 0.332 0.449
Te 0.253 0.603 0.274
Te 0.493 0.893 0.649
Te 0.282 0.730 0.856
Te 0.230 0.194 0.641
Te 0.170 0.970 0.429
Te 0.416 0.011 0.009
Te 0.220 0.569 0.585
Te 0.795 0.394 0.944
Te 0.844 0.656 0.350
Te 0.146 0.200 0.206
N 0.036 0.455 0.774
N 0.401 0.904 0.228
N 0.483 0.454 0.775
N 0.863 0.919 0.212
Ta has 5 or 6 Te/N at 1.99–3.07 Å; Al has 4 Te/N at 1.79–2.77 Å; Te–Te contacts of 2.78–3.00 Å.
By those neighbours, the Ta polyhedra share corners, edges and faces with one another and form chains; the Al polyhedra share corners and edges with one another and form chains. All the bonds between cations and anions together form sheets.

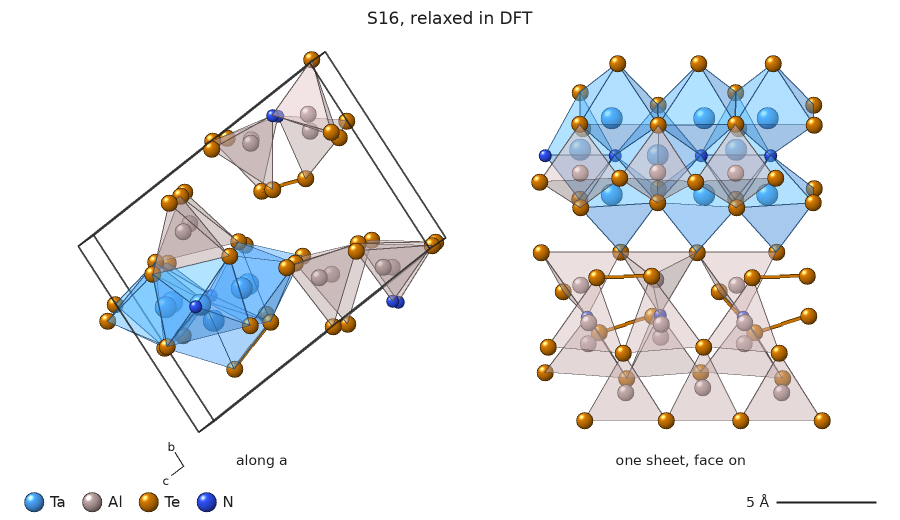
S16, relaxed in DFT, seen along a (left) and as one sheet, face on (right), with its conventional cell outlined. Polyhedra are drawn round Ta and Al.

Volume 30.30 Å³/atom. Energy +2.5 meV/atom above DFT's lowest, where the learned potential had +6.2 above its own lowest of these.
On the final k-mesh, 3×2×2, the largest force is 0.026 eV/Å.
The gap is 0.40 eV, and the smallest direct one 0.41 eV.
The valence top lies at k = (0.000, 0.500, 0.500) in the calculated cell's axes, and is 60% Ta d, 31% Te p and 3% Te d. Its inverse masses along x, y and z are 4.59, 0.20 and 0.07 per electron mass.
The conduction bottom lies at k = (0.000, 0.000, 0.500) in the calculated cell's axes, and is 68% Ta d, 22% Te p and 4% N p. Its inverse masses along x, y and z are -1.93, 0.07 and 0.10 per electron mass.
The relaxation and the bands in r²SCAN+rVV10 took 9556 s on 16 CPU cores (AMD EPYC).
In our DFT code, on that code's own k-mesh, r²SCAN without rVV10 gives a gap of 0.40 eV and the hybrid with 7.0% exact exchange 0.67 eV. That share is 1/ε∞, with ε∞ = 14.26 from r²SCAN's linear response for S1, since this one's own ε∞ wasn't calculated. Adding the shift gives 0.67 eV.
The density of states per eV and atom, smeared by 0.1 eV, against the energy in eV from the valence top. An orbital's share counts only what lies in the atoms' spheres. Energies with no states are left out. Columns: total, N p, Al s, Te p, Ta d.
-7.0: 0.05 0.02 0.00 0.00 0.01
-6.8: 0.13 0.05 0.00 0.00 0.02
-6.6: 0.23 0.08 0.00 0.01 0.04
-6.4: 0.20 0.05 0.02 0.02 0.02
-6.2: 0.38 0.08 0.04 0.04 0.03
-6.0: 0.42 0.08 0.05 0.05 0.02
-5.8: 0.40 0.05 0.05 0.06 0.02
-5.6: 0.54 0.07 0.06 0.09 0.03
-5.4: 0.50 0.08 0.04 0.07 0.03
-5.2: 0.20 0.03 0.01 0.03 0.01
-5.0: 0.22 0.02 0.01 0.04 0.01
-4.8: 0.34 0.04 0.01 0.07 0.03
-4.6: 0.44 0.04 0.01 0.11 0.04
-4.4: 0.58 0.04 0.01 0.16 0.03
-4.2: 0.64 0.04 0.01 0.18 0.03
-4.0: 0.73 0.05 0.01 0.20 0.04
-3.8: 0.72 0.04 0.01 0.21 0.04
-3.6: 0.64 0.03 0.01 0.19 0.04
-3.4: 0.63 0.03 0.01 0.20 0.04
-3.2: 0.67 0.03 0.01 0.21 0.04
-3.0: 0.62 0.02 0.01 0.20 0.04
-2.8: 0.75 0.03 0.00 0.24 0.05
-2.6: 0.81 0.03 0.01 0.26 0.06
-2.4: 0.91 0.04 0.01 0.29 0.06
-2.2: 0.84 0.03 0.00 0.28 0.07
-2.0: 0.83 0.03 0.00 0.29 0.06
-1.8: 0.80 0.03 0.00 0.28 0.05
-1.6: 0.75 0.03 0.00 0.27 0.04
-1.4: 0.83 0.03 0.00 0.30 0.05
-1.2: 0.71 0.02 0.00 0.27 0.05
-1.0: 0.58 0.01 0.00 0.22 0.05
-0.8: 0.58 0.01 0.00 0.22 0.06
-0.6: 0.65 0.01 0.00 0.23 0.10
-0.4: 0.54 0.01 0.00 0.17 0.11
-0.2: 0.19 0.00 0.00 0.05 0.05
0.0: 0.06 0.00 0.00 0.01 0.02
0.2: 0.02 0.00 0.00 0.00 0.01
0.4: 0.18 0.00 0.00 0.03 0.07
0.6: 0.21 0.00 0.00 0.04 0.08
0.8: 0.17 0.00 0.00 0.03 0.07
1.0: 0.31 0.00 0.00 0.08 0.08
1.2: 0.26 0.00 0.00 0.04 0.11
1.4: 0.33 0.00 0.00 0.07 0.11
1.6: 0.25 0.00 0.00 0.06 0.07
1.8: 0.28 0.01 0.00 0.04 0.10
2.0: 0.46 0.01 0.01 0.08 0.15
2.2: 0.48 0.01 0.01 0.07 0.17
2.4: 0.47 0.01 0.01 0.06 0.14
2.6: 0.56 0.01 0.02 0.06 0.15
2.8: 0.65 0.01 0.03 0.07 0.18
3.0: 0.66 0.01 0.03 0.07 0.18
3.2: 0.68 0.01 0.03 0.07 0.16
3.4: 0.70 0.01 0.03 0.08 0.13
3.6: 0.73 0.01 0.03 0.08 0.14
3.8: 0.74 0.01 0.03 0.08 0.14
4.0: 0.70 0.01 0.02 0.07 0.13
4.2: 0.66 0.02 0.02 0.07 0.11
4.4: 0.62 0.01 0.01 0.06 0.08

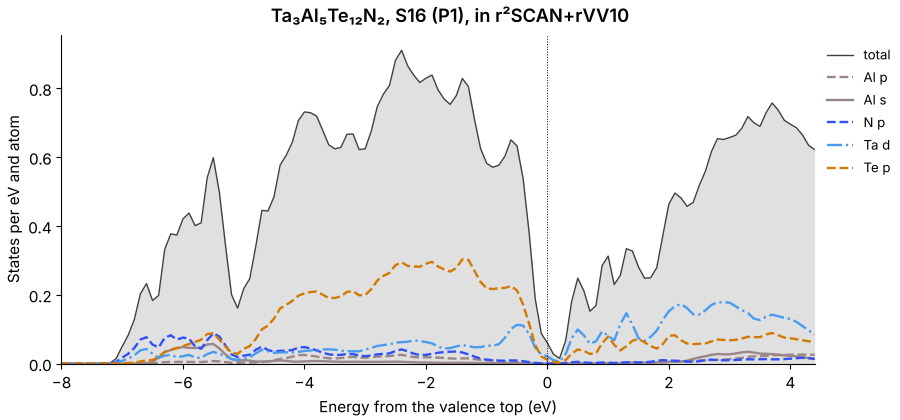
Density of states of S16, smeared by 0.1 eV. The gap on the k-mesh is 0.40 eV. The valence top has most weight on Ta d, and the conduction bottom on Ta d. No bands along a path were calculated for this cell of 44 atoms.

S2, an ordered state of polymorph S1, has 44 atoms in the cell that was calculated.
Its relaxation, from the learned potential's structure, with the volume in Å³/atom, the pressure in GPa, the largest force in eV/Å and the energy in meV/atom above the last step's:
29.120 +1.01 0.459 +8.37
29.705 +0.62 0.466 +7.35
29.865 -0.05 0.126 +5.44
29.875 -0.06 0.106 +5.29
29.819 +0.04 0.048 +5.12
29.848 +0.01 0.023 +5.09
29.848 -0.03 0.191 +0.30
29.255 +0.36 0.200 +1.04
29.842 -0.02 0.112 +0.07
29.768 +0.05 0.109 +0.04
29.836 -0.01 0.039 0.00
Relaxed:
P1; a 7.885, b 10.676, c 15.804, α 97.1, β 93.9, γ 94.2
Ta 0.765 0.438 0.777
Ta 0.090 0.533 0.894
Ta 0.045 0.405 0.647
Ta 0.269 0.349 0.787
Ta 0.493 0.537 0.894
Ta 0.464 0.413 0.645
Al 0.783 0.788 0.724
Al 0.702 0.240 0.389
Al 0.371 0.773 0.164
Al 0.900 0.084 0.182
Al 0.409 0.917 0.328
Al 0.294 0.788 0.720
Al 0.196 0.223 0.377
Al 0.849 0.821 0.116
Al 0.430 0.077 0.170
Al 0.870 0.890 0.321
Te 0.086 0.665 0.084
Te 0.982 0.373 0.445
Te 0.164 0.117 0.837
Te 0.046 0.930 0.688
Te 0.805 0.693 0.869
Te 0.739 0.249 0.630
Te 0.675 0.010 0.432
Te 0.835 0.013 0.014
Te 0.770 0.571 0.622
Te 0.287 0.371 0.970
Te 0.416 0.667 0.318
Te 0.684 0.254 0.223
Te 0.588 0.653 0.078
Te 0.461 0.370 0.445
Te 0.695 0.205 0.826
Te 0.550 0.930 0.687
Te 0.305 0.743 0.878
Te 0.243 0.205 0.623
Te 0.157 0.986 0.419
Te 0.488 0.048 0.006
Te 0.260 0.600 0.597
Te 0.784 0.406 0.958
Te 0.769 0.655 0.339
Te 0.186 0.234 0.208
N 0.050 0.453 0.773
N 0.401 0.934 0.216
N 0.489 0.471 0.770
N 0.876 0.929 0.214
Ta has 5 to 7 Te/N at 1.98–3.05 Å (uncounted ones from 3.13); Al has 4 Te/N at 1.78–2.81 Å; Te–Te contacts of 2.79–2.94 Å.
By those neighbours, the Ta polyhedra share corners, edges and faces with one another and form chains; the Al polyhedra share corners and edges with one another and form chains. All the bonds between cations and anions together form chains.

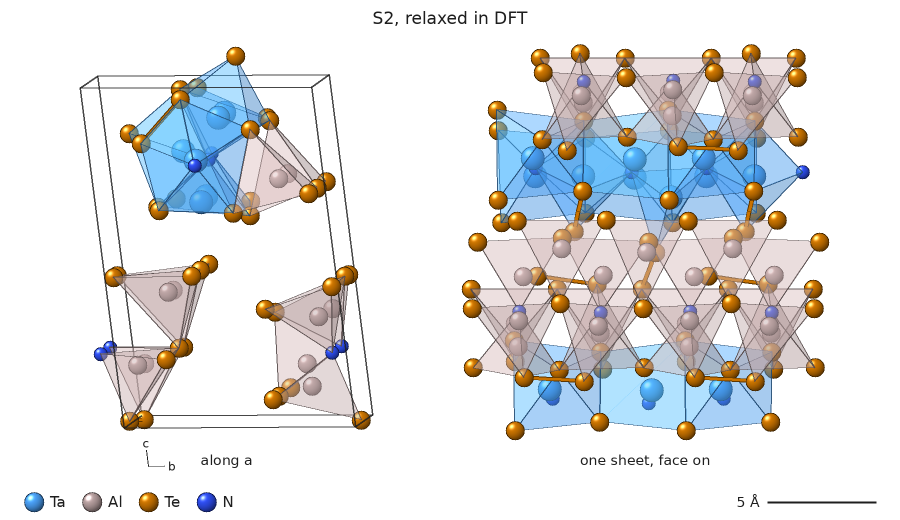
S2, relaxed in DFT, seen along a (left) and as one sheet of chains joined only by Te–Te bonds, face on (right), with its conventional cell outlined. Polyhedra are drawn round Ta and Al.

S24, an ordered state, has 44 atoms in the cell that was calculated.
Relaxed:
P1; a 7.849, b 10.733, c 16.532, α 79.7, β 80.8, γ 85.0
Ta 0.204 0.535 0.765
Ta 0.874 0.455 0.883
Ta 0.944 0.581 0.640
Ta 0.683 0.639 0.777
Ta 0.466 0.457 0.885
Ta 0.541 0.582 0.640
Al 0.243 0.202 0.722
Al 0.296 0.778 0.400
Al 0.599 0.190 0.129
Al 0.127 0.920 0.190
Al 0.517 0.118 0.330
Al 0.763 0.197 0.717
Al 0.808 0.784 0.386
Al 0.140 0.181 0.115
Al 0.588 0.926 0.200
Al 0.039 0.121 0.315
Te 0.876 0.311 0.056
Te 0.045 0.631 0.453
Te 0.693 0.400 0.250
Te 0.026 0.041 0.719
Te 0.200 0.288 0.865
Te 0.222 0.747 0.648
Te 0.248 0.009 0.428
Te 0.250 0.984 0.026
Te 0.267 0.417 0.616
Te 0.629 0.618 0.955
Te 0.427 0.335 0.379
Te 0.363 0.749 0.242
Te 0.364 0.357 0.074
Te 0.554 0.638 0.453
Te 0.564 0.867 0.824
Te 0.527 0.070 0.679
Te 0.694 0.251 0.866
Te 0.730 0.789 0.617
Te 0.768 0.019 0.417
Te 0.602 0.984 0.037
Te 0.781 0.389 0.595
Te 0.138 0.614 0.916
Te 0.007 0.366 0.314
Te 0.865 0.771 0.224
N 0.926 0.532 0.764
N 0.561 0.083 0.226
N 0.480 0.532 0.764
N 0.094 0.078 0.213
Ta has 5 or 6 Te/N at 1.99–3.03 Å (uncounted ones from 3.12); Al has 4 Te/N at 1.79–2.88 Å; Te–Te contacts of 2.77–3.18 Å.
By those neighbours, the Ta polyhedra share corners, edges and faces with one another and form chains; the Al polyhedra share corners and edges with one another and form chains. All the bonds between cations and anions together form isolated groups and sheets.
Volume 30.68 Å³/atom. Energy +6.8 meV/atom above DFT's lowest, where the learned potential had +7.6 above its own lowest of these.
On the final k-mesh, 3×2×2, the largest force is 0.032 eV/Å.
The gap is 0.23 eV, and the smallest direct one 0.25 eV.
The valence top lies at k = (0.000, 0.500, 0.000) in the calculated cell's axes, and is 68% Ta d and 24% Te p. Its inverse masses along x, y and z are 6.63, 0.54 and 0.37 per electron mass.
The conduction bottom lies at k = (0.000, 0.000, 0.500) in the calculated cell's axes, and is 68% Ta d, 21% Te p and 3% N p. Its inverse masses along x, y and z are -1.66, 0.82 and 0.10 per electron mass.
The relaxation and the bands in r²SCAN+rVV10 took 17410 s on 16 CPU cores (Intel(R) Xeon(R) Processor).
In our DFT code, on that code's own k-mesh, r²SCAN without rVV10 gives a gap of 0.23 eV and the hybrid with 7.0% exact exchange 0.48 eV. That share is 1/ε∞, with ε∞ = 14.26 from r²SCAN's linear response for S1, since this one's own ε∞ wasn't calculated. Adding the shift gives 0.48 eV.

S3, an ordered state, has 44 atoms in the cell that was calculated.
Its relaxation, from the learned potential's structure, with the volume in Å³/atom, the pressure in GPa, the largest force in eV/Å and the energy in meV/atom above the last step's:
29.037 +1.02 0.504 +10.53
29.547 +0.68 0.487 +9.51
29.779 -0.02 0.188 +6.39
29.781 -0.03 0.120 +5.89
29.781 -0.02 0.091 +5.52
29.773 +0.03 0.097 +5.22
29.854 +0.01 0.104 +5.01
29.948 -0.03 0.051 +4.94
29.940 -0.02 0.051 +4.92
29.911 -0.01 0.051 +4.91
29.903 -0.01 0.017 +4.91
29.903 -0.03 0.194 +0.36
29.308 +0.36 0.208 +1.17
29.922 -0.02 0.090 +0.06
29.881 +0.04 0.041 +0.01
29.927 0.00 0.023 0.00
Relaxed:
P1; a 7.880, b 10.703, c 15.836, α 97.3, β 93.6, γ 94.7
Ta 0.761 0.437 0.778
Ta 0.085 0.533 0.894
Ta 0.041 0.402 0.647
Ta 0.263 0.347 0.788
Ta 0.489 0.536 0.893
Ta 0.460 0.411 0.645
Al 0.779 0.784 0.722
Al 0.700 0.236 0.391
Al 0.375 0.830 0.120
Al 0.890 0.086 0.183
Al 0.411 0.899 0.322
Al 0.293 0.787 0.715
Al 0.193 0.217 0.381
Al 0.842 0.821 0.117
Al 0.423 0.096 0.184
Al 0.874 0.890 0.321
Te 0.091 0.683 0.078
Te 0.982 0.369 0.448
Te 0.154 0.114 0.836
Te 0.043 0.927 0.686
Te 0.801 0.693 0.867
Te 0.733 0.247 0.631
Te 0.672 0.007 0.429
Te 0.809 0.013 0.015
Te 0.768 0.568 0.621
Te 0.279 0.372 0.970
Te 0.433 0.662 0.334
Te 0.686 0.264 0.227
Te 0.576 0.656 0.083
Te 0.460 0.366 0.447
Te 0.687 0.205 0.828
Te 0.551 0.930 0.686
Te 0.302 0.739 0.871
Te 0.237 0.203 0.623
Te 0.164 0.979 0.416
Te 0.455 0.026 0.017
Te 0.258 0.596 0.595
Te 0.777 0.410 0.959
Te 0.786 0.657 0.344
Te 0.173 0.242 0.213
N 0.046 0.451 0.773
N 0.399 0.942 0.216
N 0.485 0.469 0.770
N 0.872 0.931 0.214
Ta has 5 or 7 Te/N at 1.98–3.00 Å; Al has 4 Te/N at 1.78–2.87 Å; Te–Te contacts of 2.78–2.93 Å.
By those neighbours, the Ta polyhedra share corners, edges and faces with one another and form chains; the Al polyhedra share corners and edges with one another and form chains. All the bonds between cations and anions together form chains.

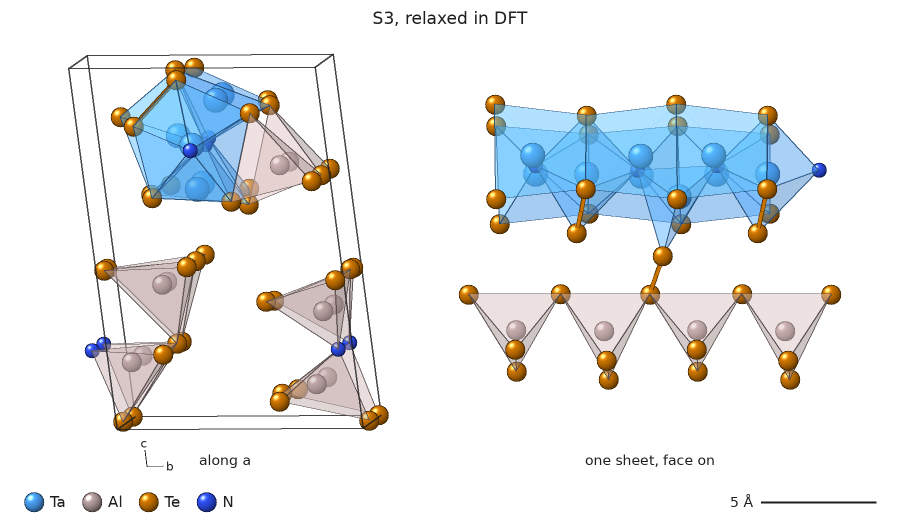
S3, relaxed in DFT, seen along a (left) and as one sheet of chains joined only by Te–Te bonds, face on (right), with its conventional cell outlined. Polyhedra are drawn round Ta and Al.

Volume 29.93 Å³/atom. Energy +2.7 meV/atom above DFT's lowest, where the learned potential had +2.9 above its own lowest of these.
On the final k-mesh, 3×2×2, the largest force is 0.025 eV/Å.
The gap is 0.12 eV, and direct.
The valence top lies at k = (0.000, 0.000, 0.000) in the calculated cell's axes, and is 78% Te p and 15% Ta d. Its inverse masses along x, y and z are 0.32, 0.34 and 0.29 per electron mass.
The conduction bottom lies at k = (0.000, 0.000, 0.000) in the calculated cell's axes, and is 55% Ta d, 36% Te p and 3% Te d. Its inverse masses along x, y and z are 2.26, 0.39 and 0.14 per electron mass.
The relaxation and the bands in r²SCAN+rVV10 took 15257 s on 16 CPU cores (AMD EPYC).
In our DFT code, on that code's own k-mesh, r²SCAN without rVV10 gives a gap of 0.12 eV and the hybrid with 7.0% exact exchange 0.31 eV. That share is 1/ε∞, with ε∞ = 14.26 from r²SCAN's linear response for S1, since this one's own ε∞ wasn't calculated. Adding the shift gives 0.31 eV.
The density of states per eV and atom, smeared by 0.1 eV, against the energy in eV from the valence top. An orbital's share counts only what lies in the atoms' spheres. Energies with no states are left out. Columns: total, N p, Al s, Te p, Ta d.
-7.0: 0.01 0.00 0.00 0.00 0.00
-6.8: 0.08 0.03 0.00 0.00 0.01
-6.6: 0.25 0.08 0.00 0.01 0.04
-6.4: 0.36 0.07 0.03 0.04 0.03
-6.2: 0.48 0.09 0.04 0.06 0.04
-6.0: 0.52 0.07 0.06 0.08 0.03
-5.8: 0.39 0.07 0.05 0.05 0.02
-5.6: 0.38 0.05 0.04 0.06 0.02
-5.4: 0.49 0.07 0.04 0.07 0.03
-5.2: 0.28 0.03 0.01 0.06 0.02
-5.0: 0.39 0.03 0.01 0.10 0.03
-4.8: 0.46 0.05 0.01 0.10 0.04
-4.6: 0.48 0.03 0.01 0.13 0.04
-4.4: 0.58 0.03 0.01 0.16 0.03
-4.2: 0.64 0.04 0.01 0.18 0.03
-4.0: 0.71 0.04 0.01 0.20 0.04
-3.8: 0.72 0.04 0.01 0.21 0.04
-3.6: 0.62 0.03 0.01 0.18 0.03
-3.4: 0.58 0.02 0.01 0.18 0.03
-3.2: 0.66 0.02 0.01 0.22 0.03
-3.0: 0.75 0.03 0.01 0.25 0.04
-2.8: 0.81 0.03 0.00 0.27 0.06
-2.6: 0.77 0.03 0.00 0.26 0.05
-2.4: 0.85 0.04 0.00 0.28 0.06
-2.2: 0.88 0.03 0.00 0.30 0.07
-2.0: 0.87 0.03 0.00 0.31 0.06
-1.8: 0.88 0.03 0.00 0.32 0.06
-1.6: 0.75 0.03 0.00 0.27 0.05
-1.4: 0.65 0.03 0.00 0.24 0.05
-1.2: 0.66 0.02 0.00 0.24 0.05
-1.0: 0.65 0.01 0.00 0.24 0.07
-0.8: 0.44 0.01 0.00 0.14 0.08
-0.6: 0.39 0.01 0.00 0.10 0.11
-0.4: 0.22 0.00 0.00 0.06 0.06
-0.2: 0.25 0.00 0.00 0.07 0.06
0.0: 0.20 0.00 0.00 0.08 0.02
0.2: 0.08 0.00 0.00 0.02 0.02
0.4: 0.14 0.00 0.00 0.02 0.05
0.6: 0.24 0.00 0.00 0.06 0.06
0.8: 0.19 0.00 0.00 0.04 0.06
1.0: 0.21 0.00 0.00 0.03 0.09
1.2: 0.28 0.00 0.00 0.07 0.08
1.4: 0.25 0.00 0.00 0.05 0.08
1.6: 0.40 0.01 0.00 0.08 0.11
1.8: 0.39 0.01 0.00 0.05 0.15
2.0: 0.47 0.01 0.01 0.05 0.19
2.2: 0.52 0.01 0.01 0.07 0.17
2.4: 0.59 0.01 0.02 0.07 0.16
2.6: 0.71 0.01 0.03 0.08 0.19
2.8: 0.72 0.01 0.03 0.08 0.19
3.0: 0.65 0.01 0.03 0.07 0.16
3.2: 0.73 0.01 0.03 0.08 0.15
3.4: 0.67 0.01 0.03 0.08 0.12
3.6: 0.74 0.01 0.03 0.09 0.14
3.8: 0.65 0.01 0.02 0.08 0.12
4.0: 0.68 0.01 0.02 0.08 0.12
4.2: 0.66 0.02 0.02 0.07 0.10

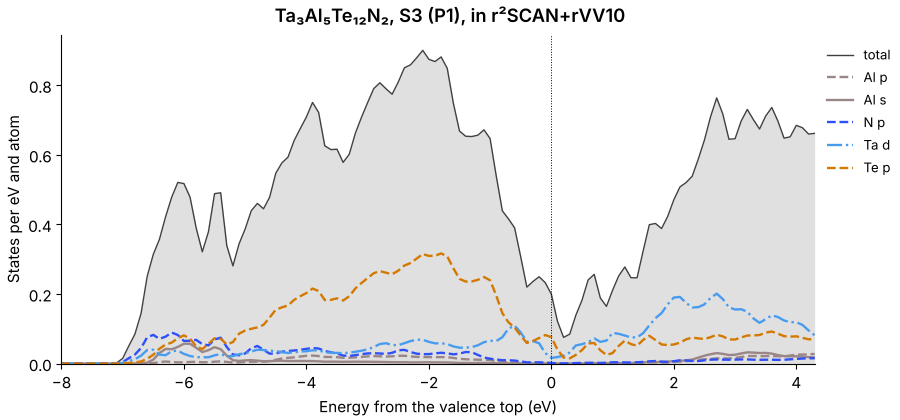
Density of states of S3, smeared by 0.1 eV. The gap on the k-mesh is 0.12 eV. The valence top has most weight on Te p, and the conduction bottom on Ta d. No bands along a path were calculated for this cell of 44 atoms.

S5, an ordered state, has 44 atoms in the cell that was calculated.
Its relaxation, from the learned potential's structure, with the volume in Å³/atom, the pressure in GPa, the largest force in eV/Å and the energy in meV/atom above the last step's:
29.169 +1.06 0.621 +12.48
29.755 +0.62 0.623 +11.12
29.970 +0.06 0.217 +8.13
29.980 -0.01 0.091 +7.80
29.987 0.00 0.023 +7.72
29.987 -0.07 0.153 +0.41
29.390 +0.36 0.155 +0.96
29.888 0.00 0.114 +0.08
29.882 +0.02 0.025 0.00
Relaxed:
P1; a 7.842, b 10.873, c 15.596, α 97.1, β 92.1, γ 94.1
Ta 0.767 0.464 0.777
Ta 0.076 0.539 0.900
Ta 0.054 0.423 0.647
Ta 0.253 0.363 0.791
Ta 0.482 0.539 0.898
Ta 0.457 0.424 0.647
Al 0.786 0.798 0.728
Al 0.716 0.230 0.398
Al 0.344 0.768 0.172
Al 0.922 0.078 0.190
Al 0.435 0.916 0.332
Al 0.301 0.803 0.726
Al 0.226 0.243 0.379
Al 0.838 0.814 0.138
Al 0.443 0.067 0.171
Al 0.932 0.909 0.341
Te 0.063 0.654 0.093
Te 0.990 0.372 0.450
Te 0.159 0.138 0.844
Te 0.052 0.938 0.692
Te 0.796 0.704 0.876
Te 0.743 0.260 0.657
Te 0.694 0.003 0.442
Te 0.848 0.998 0.024
Te 0.769 0.587 0.621
Te 0.268 0.377 0.976
Te 0.390 0.667 0.326
Te 0.696 0.238 0.231
Te 0.566 0.660 0.074
Te 0.491 0.382 0.451
Te 0.968 0.700 0.401
Te 0.561 0.953 0.718
Te 0.294 0.744 0.883
Te 0.240 0.219 0.628
Te 0.205 0.021 0.430
Te 0.510 0.055 0.006
Te 0.271 0.616 0.600
Te 0.768 0.382 0.935
Te 0.729 0.622 0.266
Te 0.203 0.231 0.208
N 0.044 0.470 0.775
N 0.410 0.926 0.218
N 0.488 0.467 0.774
N 0.905 0.930 0.229
Ta has 5 or 6 Te/N at 1.99–3.06 Å (uncounted ones from 3.12); Al has 4 Te/N at 1.79–2.85 Å; Te–Te contacts of 2.78–3.15 Å.
By those neighbours, the Ta polyhedra share corners, edges and faces with one another and form chains; the Al polyhedra share corners and edges with one another and form chains. All the bonds between cations and anions together form isolated groups and sheets.

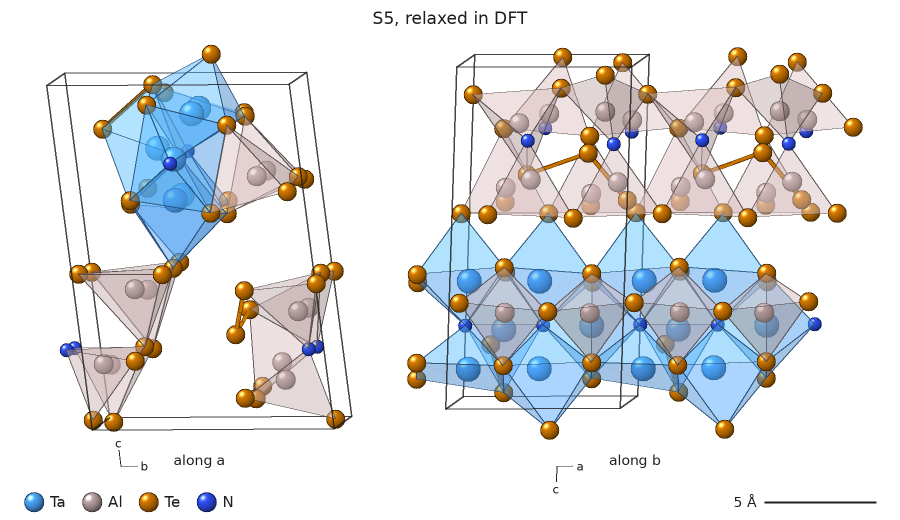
S5, relaxed in DFT, seen along a (left) and along b (right), with its conventional cell outlined. Polyhedra are drawn round Ta and Al.

Volume 29.88 Å³/atom. Energy +4.1 meV/atom above DFT's lowest, where the learned potential had +4.6 above its own lowest of these.
On the final k-mesh, 3×2×2, the largest force is 0.024 eV/Å.
The gap is 0.23 eV, and direct to within 0.005 eV.
The valence top lies at k = (0.000, 0.000, 0.000) in the calculated cell's axes, and is 57% Ta d and 35% Te p. Its inverse masses along x, y and z are 5.07, 0.46 and 0.01 per electron mass.
The conduction bottom lies at k = (0.000, 0.000, 0.500) in the calculated cell's axes, and is 67% Ta d, 23% Te p and 4% N p. Its inverse masses along x, y and z are 2.34, 0.45 and 0.12 per electron mass.
The relaxation and the bands in r²SCAN+rVV10 took 9034 s on 16 CPU cores (AMD EPYC).
In our DFT code, on that code's own k-mesh, r²SCAN without rVV10 gives a gap of 0.24 eV and the hybrid with 7.0% exact exchange 0.48 eV. That share is 1/ε∞, with ε∞ = 14.26 from r²SCAN's linear response for S1, since this one's own ε∞ wasn't calculated. Adding the shift gives 0.48 eV.
The density of states per eV and atom, smeared by 0.1 eV, against the energy in eV from the valence top. An orbital's share counts only what lies in the atoms' spheres. Energies with no states are left out. Columns: total, N p, Al s, Te p, Ta d.
-7.2: 0.02 0.01 0.00 0.00 0.00
-7.0: 0.09 0.03 0.00 0.00 0.02
-6.8: 0.22 0.08 0.00 0.01 0.04
-6.6: 0.15 0.04 0.00 0.01 0.02
-6.4: 0.28 0.07 0.02 0.03 0.03
-6.2: 0.41 0.07 0.05 0.05 0.02
-6.0: 0.52 0.07 0.06 0.08 0.02
-5.8: 0.45 0.05 0.05 0.07 0.02
-5.6: 0.51 0.08 0.05 0.07 0.03
-5.4: 0.36 0.05 0.03 0.05 0.02
-5.2: 0.11 0.02 0.00 0.02 0.01
-5.0: 0.33 0.04 0.01 0.07 0.03
-4.8: 0.45 0.05 0.01 0.10 0.04
-4.6: 0.45 0.03 0.01 0.12 0.03
-4.4: 0.62 0.03 0.01 0.18 0.03
-4.2: 0.72 0.04 0.01 0.21 0.04
-4.0: 0.75 0.04 0.01 0.22 0.04
-3.8: 0.69 0.03 0.01 0.20 0.04
-3.6: 0.63 0.03 0.00 0.19 0.04
-3.4: 0.65 0.03 0.00 0.20 0.04
-3.2: 0.62 0.02 0.01 0.20 0.04
-3.0: 0.73 0.03 0.01 0.24 0.04
-2.8: 0.77 0.03 0.01 0.25 0.05
-2.6: 0.83 0.03 0.01 0.27 0.06
-2.4: 0.89 0.04 0.00 0.29 0.06
-2.2: 0.85 0.03 0.00 0.29 0.06
-2.0: 0.80 0.03 0.00 0.28 0.06
-1.8: 0.85 0.03 0.00 0.31 0.05
-1.6: 0.80 0.04 0.00 0.29 0.05
-1.4: 0.73 0.03 0.00 0.27 0.05
-1.2: 0.64 0.02 0.00 0.24 0.05
-1.0: 0.60 0.01 0.00 0.22 0.06
-0.8: 0.51 0.01 0.00 0.19 0.06
-0.6: 0.57 0.01 0.00 0.19 0.11
-0.4: 0.39 0.01 0.00 0.12 0.09
-0.2: 0.06 0.00 0.00 0.02 0.01
0.0: 0.06 0.00 0.00 0.01 0.02
0.2: 0.09 0.00 0.00 0.01 0.04
0.4: 0.19 0.00 0.00 0.03 0.08
0.6: 0.16 0.00 0.00 0.02 0.07
0.8: 0.24 0.00 0.00 0.04 0.10
1.0: 0.24 0.00 0.00 0.04 0.09
1.2: 0.34 0.00 0.00 0.05 0.13
1.4: 0.32 0.01 0.00 0.07 0.09
1.6: 0.31 0.01 0.00 0.07 0.08
1.8: 0.36 0.01 0.00 0.07 0.11
2.0: 0.43 0.01 0.01 0.06 0.16
2.2: 0.49 0.01 0.01 0.07 0.16
2.4: 0.54 0.01 0.02 0.06 0.15
2.6: 0.65 0.01 0.02 0.07 0.18
2.8: 0.73 0.01 0.03 0.08 0.18
3.0: 0.68 0.01 0.03 0.08 0.15
3.2: 0.73 0.02 0.03 0.08 0.15
3.4: 0.74 0.01 0.03 0.09 0.13
3.6: 0.75 0.01 0.03 0.09 0.13
3.8: 0.70 0.01 0.02 0.08 0.14
4.0: 0.64 0.01 0.02 0.07 0.11
4.2: 0.64 0.01 0.02 0.07 0.08

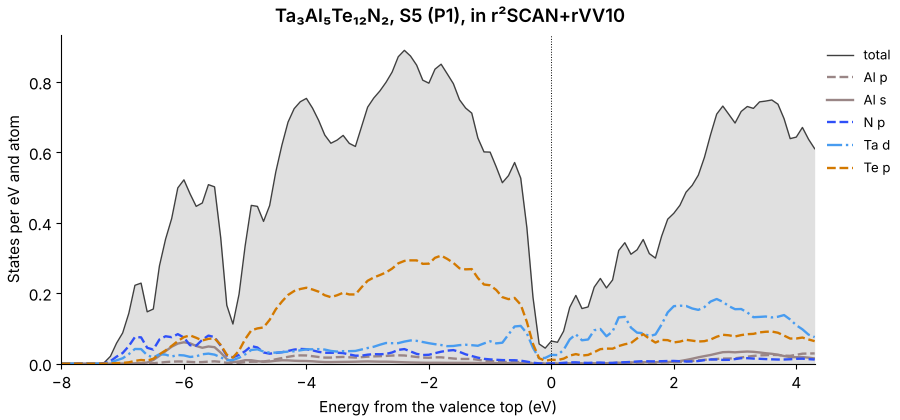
Density of states of S5, smeared by 0.1 eV. The gap on the k-mesh is 0.23 eV. The valence top has most weight on Ta d, and the conduction bottom on Ta d. No bands along a path were calculated for this cell of 44 atoms.

S6, an ordered state, has 44 atoms in the cell that was calculated.
Relaxed:
P1; a 7.767, b 10.146, c 16.850, α 81.5, β 83.9, γ 90.0
Ta 0.379 0.648 0.785
Ta 0.090 0.471 0.887
Ta 0.645 0.595 0.654
Ta 0.878 0.652 0.787
Ta 0.624 0.466 0.887
Ta 0.174 0.595 0.653
Al 0.388 0.216 0.734
Al 0.967 0.788 0.405
Al 0.298 0.230 0.158
Al 0.251 0.913 0.191
Al 0.723 0.122 0.318
Al 0.893 0.216 0.731
Al 0.468 0.767 0.391
Al 0.819 0.170 0.126
Al 0.779 0.899 0.201
Al 0.244 0.109 0.324
Te 0.570 0.295 0.059
Te 0.705 0.635 0.464
Te 0.119 0.846 0.824
Te 0.151 0.064 0.690
Te 0.863 0.254 0.879
Te 0.915 0.782 0.629
Te 0.465 0.013 0.424
Te 0.872 0.957 0.042
Te 0.420 0.401 0.609
Te 0.838 0.614 0.962
Te 0.659 0.375 0.312
Te 0.502 0.745 0.234
Te 0.055 0.353 0.084
Te 0.201 0.631 0.464
Te 0.619 0.846 0.826
Te 0.649 0.064 0.694
Te 0.355 0.268 0.879
Te 0.416 0.796 0.628
Te 0.958 0.047 0.422
Te 0.228 0.927 0.036
Te 0.918 0.412 0.614
Te 0.344 0.599 0.955
Te 0.311 0.370 0.288
Te 0.008 0.733 0.256
N 0.131 0.540 0.771
N 0.259 0.072 0.223
N 0.634 0.539 0.771
N 0.769 0.067 0.223
Ta has 5 or 6 Te/N at 1.97–2.94 Å; Al has 4 Te/N at 1.78–2.79 Å; Te–Te contacts of 2.77–2.90 Å.
By those neighbours, the Ta polyhedra share corners and edges with one another and form chains; the Al polyhedra share corners and edges with one another and form chains. All the bonds between cations and anions together form chains.
Volume 29.67 Å³/atom. Energy +11.0 meV/atom above DFT's lowest, where the learned potential had +5.0 above its own lowest of these.
On the final k-mesh, 5×4×2, the largest force is 0.063 eV/Å.
It is a metal, with 0.180 states per eV and atom at the Fermi level, whose weight in the atoms' spheres is 55% Ta d and 36% Te p.
The relaxation and the bands in r²SCAN+rVV10 took 22709 s on 16 CPU cores (AMD EPYC), not counting earlier runs of it.

S7, an ordered state, has 44 atoms in the cell that was calculated.
Its relaxation, from the learned potential's structure, with the volume in Å³/atom, the pressure in GPa, the largest force in eV/Å and the energy in meV/atom above the last step's:
29.441 +1.00 0.522 +10.10
30.021 +0.62 0.498 +9.05
30.157 +0.14 0.179 +5.84
30.214 -0.04 0.104 +5.28
30.232 -0.03 0.062 +5.09
30.268 -0.01 0.034 +5.02
30.268 -0.05 0.184 +0.33
29.665 +0.29 0.181 +1.04
30.103 +0.09 0.122 +0.19
30.242 -0.01 0.099 +0.15
30.220 0.00 0.036 0.00
Relaxed:
P1; a 7.859, b 10.503, c 16.468, α 81.0, β 82.2, γ 87.2
Ta 0.200 0.566 0.771
Ta 0.879 0.457 0.882
Ta 0.960 0.591 0.642
Ta 0.710 0.655 0.778
Ta 0.477 0.463 0.882
Ta 0.539 0.599 0.643
Al 0.234 0.209 0.720
Al 0.307 0.768 0.392
Al 0.599 0.173 0.119
Al 0.135 0.922 0.174
Al 0.529 0.117 0.318
Al 0.744 0.204 0.713
Al 0.813 0.783 0.380
Al 0.118 0.229 0.151
Al 0.595 0.910 0.192
Al 0.066 0.098 0.319
Te 0.868 0.311 0.066
Te 0.042 0.630 0.449
Te 0.072 0.799 0.823
Te 0.013 0.063 0.683
Te 0.199 0.298 0.861
Te 0.247 0.757 0.627
Te 0.277 0.004 0.427
Te 0.253 0.952 0.015
Te 0.269 0.431 0.621
Te 0.648 0.624 0.955
Te 0.435 0.359 0.325
Te 0.354 0.741 0.235
Te 0.382 0.353 0.069
Te 0.562 0.635 0.449
Te 0.559 0.885 0.819
Te 0.505 0.069 0.674
Te 0.691 0.249 0.865
Te 0.755 0.802 0.617
Te 0.776 0.027 0.412
Te 0.599 0.971 0.029
Te 0.770 0.402 0.595
Te 0.140 0.588 0.945
Te 0.096 0.353 0.293
Te 0.869 0.763 0.218
N 0.930 0.525 0.763
N 0.573 0.070 0.217
N 0.490 0.548 0.766
N 0.106 0.071 0.214
Ta has 5 or 7 Te/N at 1.97–3.02 Å (uncounted ones from 3.12); Al has 4 Te/N at 1.78–2.83 Å; Te–Te contacts of 2.78–2.90 Å.
By those neighbours, the Ta polyhedra share corners, edges and faces with one another and form chains; the Al polyhedra share corners and edges with one another and form chains. All the bonds between cations and anions together form chains.

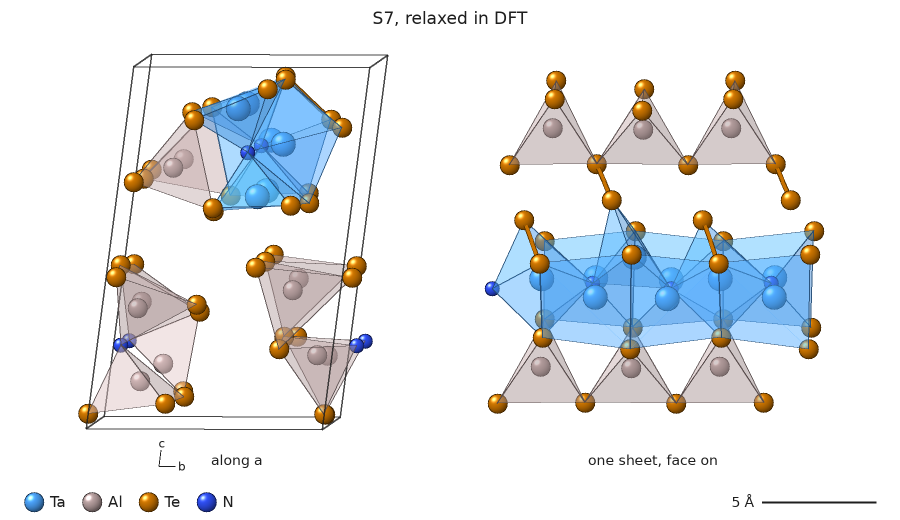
S7, relaxed in DFT, seen along a (left) and as one sheet of chains joined only by Te–Te bonds, face on (right), with its conventional cell outlined. Polyhedra are drawn round Ta and Al.

Volume 30.22 Å³/atom. Energy +5.6 meV/atom above DFT's lowest, where the learned potential had +5.2 above its own lowest of these.
On the final k-mesh, 3×3×2, the largest force is 0.036 eV/Å.
The gap is 0.30 eV, and the smallest direct one 0.33 eV.
The valence top lies at k = (0.000, 0.333, 0.000) in the calculated cell's axes, and is 50% Ta d and 43% Te p. Its inverse masses along x, y and z are -2.38, 0.10 and 0.00 per electron mass.
The conduction bottom lies at k = (0.000, 0.000, 0.500) in the calculated cell's axes, and is 56% Ta d, 34% Te p and 3% Te d. Its inverse masses along x, y and z are 1.23, 0.68 and 0.09 per electron mass.
The relaxation and the bands in r²SCAN+rVV10 took 17786 s on 16 CPU cores (Intel(R) Xeon(R) Processor).
In our DFT code, on that code's own k-mesh, r²SCAN without rVV10 gives a gap of 0.26 eV and the hybrid with 7.0% exact exchange 0.48 eV. That share is 1/ε∞, with ε∞ = 14.26 from r²SCAN's linear response for S1, since this one's own ε∞ wasn't calculated. Adding the shift gives 0.52 eV.
The density of states per eV and atom, smeared by 0.1 eV, against the energy in eV from the valence top. An orbital's share counts only what lies in the atoms' spheres. Energies with no states are left out. Columns: total, N p, Al s, Te p, Ta d.
-6.8: 0.03 0.01 0.00 0.00 0.00
-6.6: 0.11 0.03 0.00 0.00 0.02
-6.4: 0.33 0.09 0.01 0.03 0.04
-6.2: 0.38 0.07 0.04 0.05 0.02
-6.0: 0.52 0.09 0.05 0.07 0.04
-5.8: 0.50 0.07 0.06 0.07 0.02
-5.6: 0.31 0.05 0.03 0.04 0.02
-5.4: 0.48 0.06 0.05 0.07 0.02
-5.2: 0.38 0.06 0.03 0.06 0.02
-5.0: 0.32 0.03 0.01 0.08 0.03
-4.8: 0.42 0.04 0.01 0.10 0.03
-4.6: 0.42 0.04 0.01 0.10 0.04
-4.4: 0.51 0.03 0.01 0.14 0.04
-4.2: 0.58 0.04 0.01 0.16 0.03
-4.0: 0.70 0.04 0.01 0.20 0.03
-3.8: 0.76 0.04 0.01 0.22 0.04
-3.6: 0.69 0.04 0.01 0.21 0.04
-3.4: 0.61 0.03 0.01 0.19 0.03
-3.2: 0.63 0.03 0.01 0.20 0.03
-3.0: 0.68 0.03 0.01 0.22 0.04
-2.8: 0.78 0.03 0.01 0.25 0.05
-2.6: 0.82 0.03 0.01 0.27 0.06
-2.4: 0.77 0.03 0.00 0.26 0.05
-2.2: 0.86 0.03 0.00 0.29 0.07
-2.0: 0.84 0.03 0.00 0.29 0.07
-1.8: 0.84 0.03 0.00 0.30 0.06
-1.6: 0.79 0.03 0.00 0.29 0.05
-1.4: 0.74 0.03 0.00 0.27 0.05
-1.2: 0.72 0.03 0.00 0.26 0.05
-1.0: 0.64 0.02 0.00 0.23 0.07
-0.8: 0.56 0.01 0.00 0.19 0.07
-0.6: 0.53 0.01 0.00 0.17 0.09
-0.4: 0.43 0.01 0.00 0.14 0.08
-0.2: 0.25 0.00 0.00 0.08 0.06
0.0: 0.15 0.00 0.00 0.04 0.04
0.2: 0.03 0.00 0.00 0.01 0.01
0.4: 0.08 0.00 0.00 0.01 0.03
0.6: 0.13 0.00 0.00 0.02 0.06
0.8: 0.16 0.00 0.00 0.03 0.06
1.0: 0.25 0.00 0.00 0.04 0.09
1.2: 0.41 0.00 0.00 0.09 0.11
1.4: 0.28 0.00 0.00 0.07 0.07
1.6: 0.27 0.00 0.00 0.06 0.08
1.8: 0.34 0.01 0.00 0.08 0.09
2.0: 0.48 0.01 0.01 0.07 0.18
2.2: 0.48 0.01 0.01 0.05 0.19
2.4: 0.51 0.01 0.01 0.06 0.18
2.6: 0.62 0.01 0.02 0.07 0.17
2.8: 0.75 0.01 0.03 0.08 0.20
3.0: 0.66 0.01 0.03 0.07 0.17
3.2: 0.64 0.01 0.03 0.07 0.14
3.4: 0.72 0.01 0.03 0.08 0.14
3.6: 0.67 0.01 0.03 0.08 0.12
3.8: 0.65 0.01 0.02 0.08 0.12
4.0: 0.72 0.01 0.03 0.08 0.13
4.2: 0.67 0.01 0.02 0.08 0.11

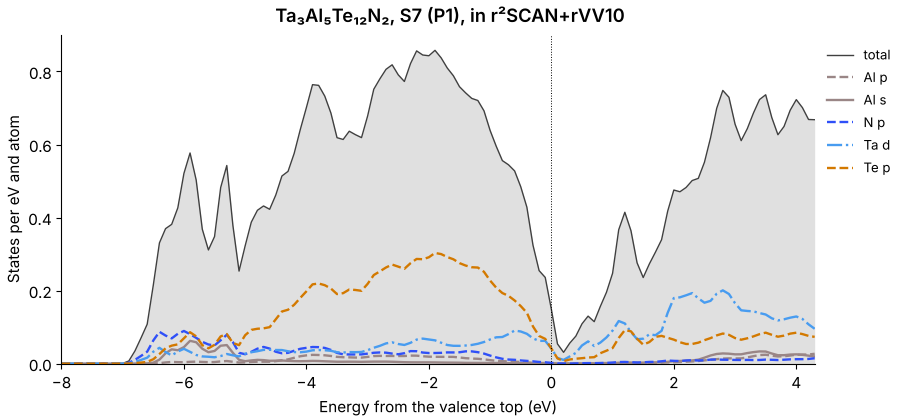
Density of states of S7, smeared by 0.1 eV. The gap on the k-mesh is 0.30 eV. The valence top has most weight on Ta d, and the conduction bottom on Ta d. No bands along a path were calculated for this cell of 44 atoms.

S8, an ordered state, has 44 atoms in the cell that was calculated.
Its relaxation, from the learned potential's structure, with the volume in Å³/atom, the pressure in GPa, the largest force in eV/Å and the energy in meV/atom above the last step's:
29.524 +1.00 0.528 +10.06
30.057 +0.71 0.514 +9.36
30.271 +0.31 0.342 +6.53
30.261 -0.05 0.222 +5.39
30.315 -0.07 0.088 +4.95
30.288 +0.01 0.069 +4.81
30.289 0.00 0.049 +4.72
30.237 +0.01 0.017 +4.67
30.237 -0.01 0.195 +0.38
30.845 -0.23 0.203 +0.91
30.134 +0.07 0.061 +0.10
30.179 +0.06 0.041 +0.03
30.276 +0.01 0.030 0.00
Relaxed:
P1; a 7.854, b 10.490, c 16.483, α 98.9, β 95.8, γ 92.6
Ta 0.770 0.432 0.776
Ta 0.101 0.538 0.887
Ta 0.044 0.399 0.650
Ta 0.285 0.343 0.785
Ta 0.504 0.545 0.888
Ta 0.466 0.407 0.648
Al 0.777 0.791 0.725
Al 0.690 0.231 0.391
Al 0.347 0.828 0.126
Al 0.899 0.093 0.192
Al 0.419 0.886 0.320
Al 0.282 0.794 0.717
Al 0.189 0.210 0.397
Al 0.872 0.826 0.117
Al 0.377 0.097 0.197
Al 0.886 0.883 0.315
Te 0.093 0.654 0.080
Te 0.969 0.363 0.458
Te 0.148 0.116 0.826
Te 0.025 0.932 0.681
Te 0.812 0.702 0.865
Te 0.746 0.240 0.633
Te 0.685 0.996 0.423
Te 0.928 0.029 0.028
Te 0.763 0.567 0.627
Te 0.310 0.380 0.961
Te 0.458 0.639 0.307
Te 0.657 0.254 0.228
Te 0.585 0.694 0.064
Te 0.456 0.364 0.456
Te 0.661 0.201 0.829
Te 0.536 0.936 0.688
Te 0.304 0.752 0.869
Te 0.249 0.195 0.624
Te 0.175 0.962 0.416
Te 0.285 0.029 0.035
Te 0.251 0.594 0.601
Te 0.797 0.414 0.950
Te 0.814 0.643 0.325
Te 0.156 0.264 0.244
N 0.057 0.452 0.772
N 0.384 0.938 0.222
N 0.495 0.474 0.768
N 0.884 0.932 0.215
Ta has 5 to 7 Te/N at 1.97–3.07 Å (uncounted ones from 3.11); Al has 4 Te/N at 1.78–2.80 Å; Te–Te contacts of 2.78–2.89 Å.
By those neighbours, the Ta polyhedra share corners, edges and faces with one another and form chains; the Al polyhedra share corners and edges with one another and form chains. All the bonds between cations and anions together form chains.

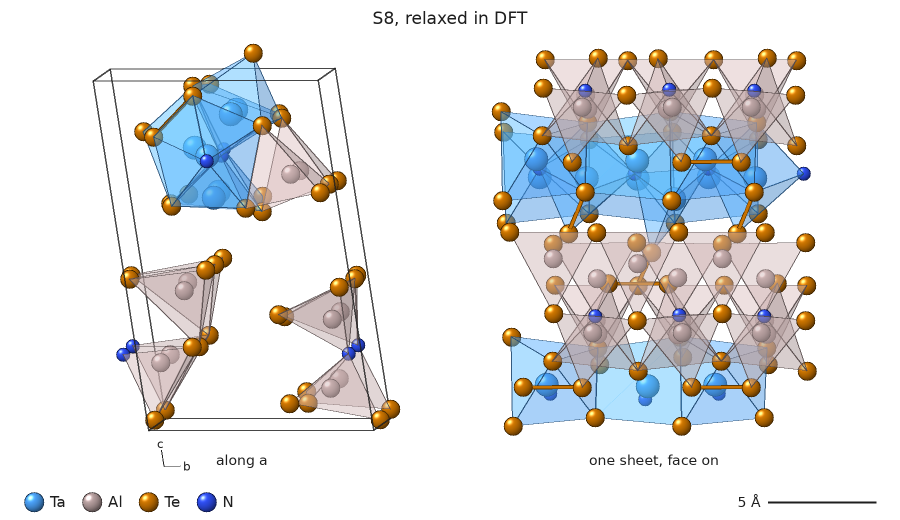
S8, relaxed in DFT, seen along a (left) and as one sheet of chains joined only by Te–Te bonds, face on (right), with its conventional cell outlined. Polyhedra are drawn round Ta and Al.

Volume 30.28 Å³/atom. Energy +5.8 meV/atom above DFT's lowest, where the learned potential had +5.3 above its own lowest of these.
On the final k-mesh, 3×3×2, the largest force is 0.030 eV/Å.
The gap is 0.09 eV, and direct to within 0.005 eV.
The valence top lies at k = (0.000, 0.000, 0.500) in the calculated cell's axes, and is 83% Te p and 10% Ta d. Its inverse masses along x, y and z are 0.95, 0.82 and 0.16 per electron mass.
The conduction bottom lies at k = (0.000, 0.000, 0.000) in the calculated cell's axes, and is 55% Ta d, 35% Te p and 3% Te d. Its inverse masses along x, y and z are 1.25, 0.46 and 0.04 per electron mass.
The relaxation and the bands in r²SCAN+rVV10 took 18461 s on 16 CPU cores (Intel(R) Xeon(R) Processor).
The density of states per eV and atom, smeared by 0.1 eV, against the energy in eV from the valence top. An orbital's share counts only what lies in the atoms' spheres. Energies with no states are left out. Columns: total, N p, Al s, Te p, Ta d.
-7.0: 0.04 0.01 0.00 0.00 0.01
-6.8: 0.11 0.03 0.00 0.00 0.02
-6.6: 0.31 0.08 0.01 0.03 0.04
-6.4: 0.35 0.06 0.03 0.05 0.02
-6.2: 0.61 0.10 0.06 0.08 0.04
-6.0: 0.52 0.08 0.06 0.08 0.02
-5.8: 0.25 0.04 0.02 0.03 0.02
-5.6: 0.42 0.06 0.04 0.06 0.02
-5.4: 0.43 0.06 0.03 0.07 0.02
-5.2: 0.33 0.03 0.01 0.08 0.03
-5.0: 0.41 0.04 0.01 0.09 0.03
-4.8: 0.42 0.04 0.01 0.10 0.04
-4.6: 0.55 0.03 0.01 0.16 0.04
-4.4: 0.61 0.03 0.01 0.17 0.03
-4.2: 0.67 0.04 0.01 0.19 0.03
-4.0: 0.76 0.05 0.01 0.22 0.04
-3.8: 0.68 0.04 0.01 0.19 0.04
-3.6: 0.56 0.03 0.00 0.17 0.03
-3.4: 0.57 0.02 0.01 0.18 0.03
-3.2: 0.71 0.03 0.01 0.23 0.04
-3.0: 0.81 0.03 0.00 0.26 0.05
-2.8: 0.74 0.03 0.00 0.25 0.06
-2.6: 0.74 0.03 0.00 0.25 0.05
-2.4: 0.89 0.04 0.00 0.30 0.07
-2.2: 0.93 0.03 0.00 0.32 0.07
-2.0: 0.91 0.03 0.00 0.32 0.06
-1.8: 0.79 0.03 0.00 0.29 0.05
-1.6: 0.79 0.03 0.00 0.29 0.05
-1.4: 0.72 0.04 0.00 0.26 0.05
-1.2: 0.62 0.02 0.00 0.22 0.06
-1.0: 0.50 0.01 0.00 0.17 0.06
-0.8: 0.48 0.01 0.00 0.15 0.10
-0.6: 0.32 0.01 0.00 0.09 0.09
-0.4: 0.21 0.00 0.00 0.06 0.06
-0.2: 0.18 0.00 0.00 0.06 0.04
0.0: 0.19 0.00 0.00 0.07 0.01
0.2: 0.09 0.00 0.00 0.02 0.03
0.4: 0.17 0.00 0.00 0.03 0.06
0.6: 0.26 0.00 0.00 0.06 0.06
0.8: 0.23 0.00 0.00 0.03 0.10
1.0: 0.27 0.00 0.00 0.05 0.10
1.2: 0.27 0.00 0.00 0.07 0.07
1.4: 0.28 0.00 0.00 0.06 0.08
1.6: 0.31 0.01 0.00 0.06 0.09
1.8: 0.46 0.01 0.01 0.06 0.18
2.0: 0.49 0.01 0.01 0.05 0.19
2.2: 0.55 0.01 0.01 0.07 0.18
2.4: 0.63 0.01 0.02 0.07 0.18
2.6: 0.77 0.01 0.03 0.08 0.20
2.8: 0.65 0.01 0.03 0.07 0.15
3.0: 0.64 0.01 0.03 0.07 0.15
3.2: 0.64 0.01 0.03 0.07 0.13
3.4: 0.68 0.01 0.03 0.08 0.12
3.6: 0.71 0.01 0.03 0.09 0.13
3.8: 0.71 0.01 0.02 0.08 0.12
4.0: 0.71 0.01 0.02 0.08 0.11

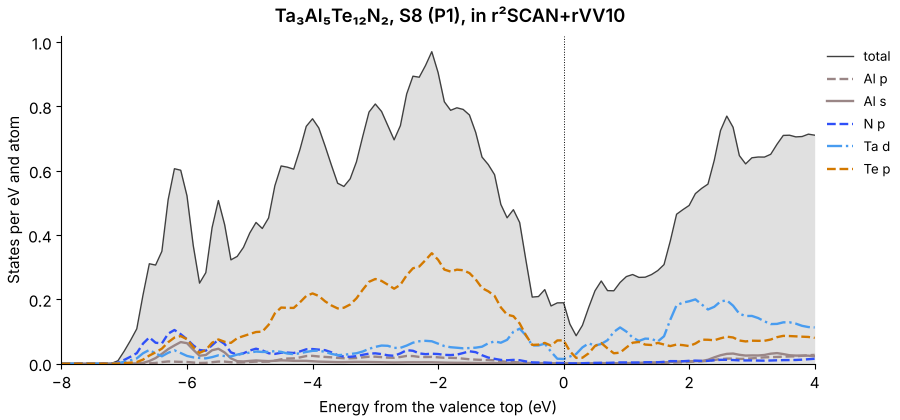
Density of states of S8, smeared by 0.1 eV. The gap on the k-mesh is 0.09 eV. The valence top has most weight on Te p, and the conduction bottom on Ta d. No bands along a path were calculated for this cell of 44 atoms.

S9, an ordered state, has 44 atoms in the cell that was calculated.
Its relaxation, from the learned potential's structure, with the volume in Å³/atom, the pressure in GPa, the largest force in eV/Å and the energy in meV/atom above the last step's:
30.132 +1.01 0.657 +11.68
30.737 +0.64 0.656 +10.66
30.826 +0.35 0.235 +7.91
30.942 -0.04 0.088 +7.26
30.964 -0.06 0.053 +7.17
30.951 +0.01 0.023 +7.10
30.951 -0.05 0.198 +0.45
30.334 +0.32 0.189 +1.00
30.896 -0.01 0.101 +0.09
30.872 +0.02 0.027 0.00
Relaxed:
P1; a 7.834, b 10.774, c 16.627, α 79.0, β 81.1, γ 84.7
Ta 0.213 0.524 0.775
Ta 0.887 0.442 0.892
Ta 0.953 0.571 0.650
Ta 0.693 0.627 0.786
Ta 0.480 0.445 0.894
Ta 0.549 0.572 0.650
Al 0.254 0.192 0.732
Al 0.300 0.770 0.410
Al 0.620 0.231 0.165
Al 0.130 0.913 0.200
Al 0.515 0.101 0.344
Al 0.773 0.187 0.729
Al 0.811 0.776 0.395
Al 0.160 0.170 0.124
Al 0.594 0.937 0.201
Al 0.042 0.111 0.323
Te 0.896 0.294 0.061
Te 0.050 0.623 0.462
Te 0.683 0.408 0.255
Te 0.037 0.032 0.729
Te 0.214 0.276 0.874
Te 0.229 0.737 0.657
Te 0.246 0.000 0.441
Te 0.249 0.974 0.037
Te 0.276 0.408 0.626
Te 0.643 0.604 0.962
Te 0.417 0.327 0.380
Te 0.375 0.753 0.254
Te 0.376 0.349 0.082
Te 0.560 0.629 0.464
Te 0.576 0.854 0.832
Te 0.539 0.061 0.689
Te 0.706 0.237 0.878
Te 0.737 0.779 0.627
Te 0.772 0.009 0.428
Te 0.603 0.950 0.044
Te 0.789 0.380 0.606
Te 0.150 0.603 0.922
Te 0.008 0.357 0.317
Te 0.864 0.772 0.233
N 0.936 0.520 0.772
N 0.571 0.086 0.236
N 0.491 0.520 0.773
N 0.104 0.070 0.223
Ta has 5 or 6 Te/N at 1.99–3.05 Å (uncounted ones from 3.10); Al has 4 Te/N at 1.79–2.76 Å; Te–Te contacts of 2.78–3.17 Å.
By those neighbours, the Ta polyhedra share corners, edges and faces with one another and form chains; the Al polyhedra share corners and edges with one another and form chains. All the bonds between cations and anions together form sheets.

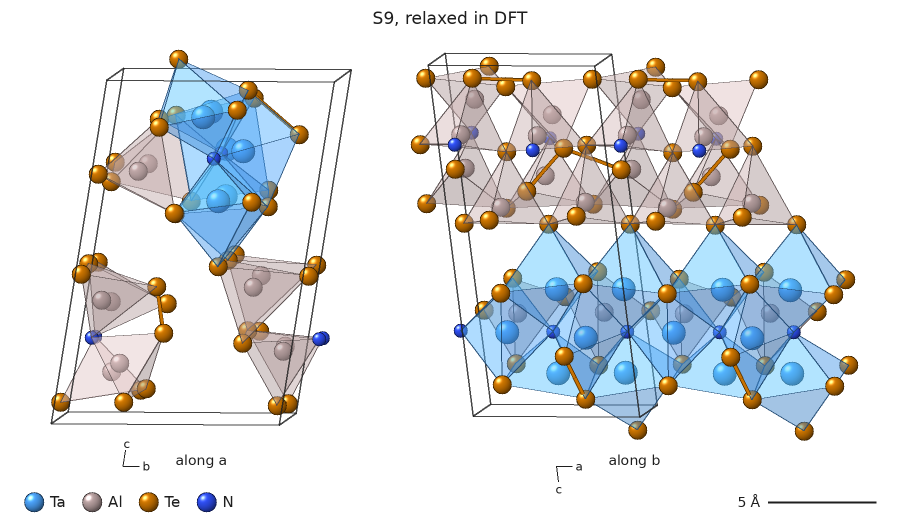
S9, relaxed in DFT, seen along a (left) and along b (right), with its conventional cell outlined. Polyhedra are drawn round Ta and Al.

Volume 30.87 Å³/atom. Energy +4.5 meV/atom above DFT's lowest, where the learned potential had +5.3 above its own lowest of these.
On the final k-mesh, 3×2×2, the largest force is 0.027 eV/Å.
The gap is 0.23 eV, and the smallest direct one 0.24 eV.
The valence top lies at k = (0.000, 0.500, 0.000) in the calculated cell's axes, and is 70% Ta d and 22% Te p. Its inverse masses along x, y and z are 6.66, 0.48 and 0.27 per electron mass.
The conduction bottom lies at k = (0.000, 0.500, 0.500) in the calculated cell's axes, and is 63% Ta d, 27% Te p and 4% N p. Its inverse masses along x, y and z are 2.99, 0.15 and 0.38 per electron mass.
The relaxation and the bands in r²SCAN+rVV10 took 14533 s on 16 CPU cores (Intel(R) Xeon(R) Processor).
In our DFT code, on that code's own k-mesh, r²SCAN without rVV10 gives a gap of 0.23 eV and the hybrid with 7.0% exact exchange 0.48 eV. That share is 1/ε∞, with ε∞ = 14.26 from r²SCAN's linear response for S1, since this one's own ε∞ wasn't calculated. Adding the shift gives 0.48 eV.
The density of states per eV and atom, smeared by 0.1 eV, against the energy in eV from the valence top. An orbital's share counts only what lies in the atoms' spheres. Energies with no states are left out. Columns: total, N p, Al s, Te p, Ta d.
-7.2: 0.03 0.01 0.00 0.00 0.00
-7.0: 0.09 0.03 0.00 0.00 0.02
-6.8: 0.23 0.08 0.00 0.01 0.04
-6.6: 0.16 0.04 0.01 0.01 0.02
-6.4: 0.33 0.07 0.03 0.03 0.03
-6.2: 0.44 0.07 0.05 0.06 0.02
-6.0: 0.52 0.06 0.06 0.08 0.02
-5.8: 0.41 0.06 0.05 0.06 0.02
-5.6: 0.53 0.09 0.05 0.07 0.03
-5.4: 0.27 0.04 0.02 0.04 0.02
-5.2: 0.15 0.02 0.01 0.03 0.01
-5.0: 0.35 0.04 0.01 0.07 0.03
-4.8: 0.44 0.04 0.01 0.10 0.04
-4.6: 0.49 0.03 0.01 0.14 0.03
-4.4: 0.62 0.04 0.01 0.17 0.03
-4.2: 0.77 0.05 0.01 0.22 0.04
-4.0: 0.77 0.04 0.01 0.22 0.04
-3.8: 0.66 0.03 0.00 0.20 0.04
-3.6: 0.64 0.03 0.00 0.20 0.04
-3.4: 0.64 0.02 0.01 0.20 0.04
-3.2: 0.63 0.02 0.01 0.20 0.04
-3.0: 0.79 0.03 0.01 0.26 0.05
-2.8: 0.75 0.03 0.00 0.25 0.05
-2.6: 0.85 0.04 0.00 0.27 0.06
-2.4: 0.80 0.03 0.00 0.26 0.06
-2.2: 0.85 0.03 0.00 0.30 0.06
-2.0: 0.85 0.03 0.00 0.30 0.06
-1.8: 0.81 0.03 0.00 0.29 0.05
-1.6: 0.84 0.04 0.00 0.31 0.05
-1.4: 0.81 0.03 0.00 0.30 0.06
-1.2: 0.62 0.02 0.00 0.23 0.05
-1.0: 0.53 0.01 0.00 0.20 0.05
-0.8: 0.57 0.01 0.00 0.20 0.07
-0.6: 0.48 0.01 0.00 0.15 0.10
-0.4: 0.29 0.00 0.00 0.08 0.08
-0.2: 0.03 0.00 0.00 0.01 0.01
0.0: 0.06 0.00 0.00 0.01 0.03
0.2: 0.12 0.00 0.00 0.02 0.05
0.4: 0.17 0.00 0.00 0.02 0.08
0.6: 0.15 0.00 0.00 0.02 0.07
0.8: 0.25 0.00 0.00 0.04 0.10
1.0: 0.32 0.00 0.00 0.06 0.10
1.2: 0.37 0.00 0.00 0.07 0.14
1.4: 0.25 0.00 0.00 0.06 0.07
1.6: 0.31 0.01 0.00 0.06 0.09
1.8: 0.41 0.01 0.00 0.09 0.11
2.0: 0.51 0.01 0.01 0.07 0.19
2.2: 0.42 0.01 0.01 0.05 0.14
2.4: 0.54 0.01 0.02 0.06 0.15
2.6: 0.69 0.01 0.03 0.07 0.18
2.8: 0.67 0.01 0.03 0.07 0.17
3.0: 0.67 0.01 0.03 0.07 0.16
3.2: 0.73 0.01 0.03 0.08 0.14
3.4: 0.75 0.01 0.03 0.09 0.14
3.6: 0.78 0.01 0.03 0.09 0.15
3.8: 0.66 0.01 0.02 0.08 0.12
4.0: 0.70 0.02 0.02 0.08 0.10
4.2: 0.65 0.01 0.02 0.07 0.09

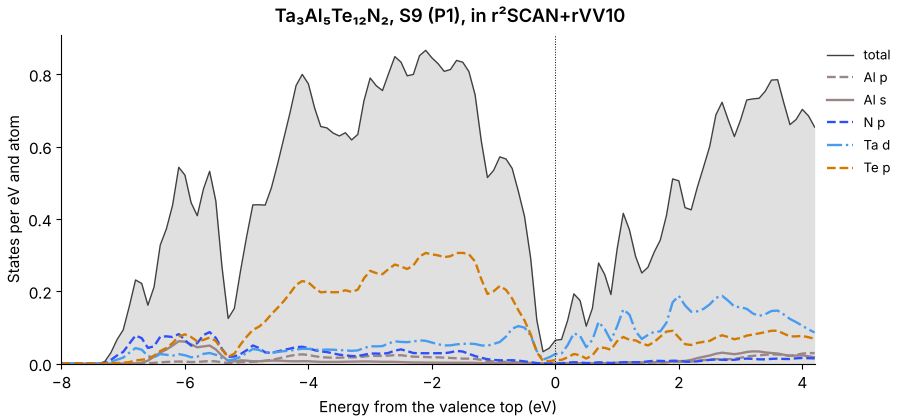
Density of states of S9, smeared by 0.1 eV. The gap on the k-mesh is 0.23 eV. The valence top has most weight on Ta d, and the conduction bottom on Ta d. No bands along a path were calculated for this cell of 44 atoms.
